# The electronic structure of LuTa3SeBr22, state by state

The nominal charges in LuTa3SeBr22 are Lu +3, Ta +5, Se +4 and Br -1. A search with a learned interatomic potential found its low states, of which a few were chosen to stand for the rest. The states were relaxed in DFT (VASP 6.6.1, r²SCAN+rVV10, PAW, a cutoff of 600 eV, no spin-orbit coupling and no U), keeping their symmetry. They were picked by the potential's energies, as the lowest states of the close polymorphs and of some unlike ones, with samples of the orderings, so some low states are left out. The relaxations used a coarser k-mesh than the final energies and bands. A structure is given by its space group, its conventional cell in Å and degrees, and one atom of each site, with its Wyckoff position and fractional coordinates. Wave vectors and meshes refer to the primitive cell that was calculated, which isn't always the one printed. An atom's neighbours are those within 1.2 times the distance of its nearest, with each distance scaled by the two atoms' covalent radii, and any within the sum of those radii.

F1-1, one ordering of polymorph F1, has 27 atoms in the cell that was calculated.
Its relaxation, from the learned potential's structure, with the volume in Å³/atom, the pressure in GPa, the largest force in eV/Å and the energy in meV/atom above the last step's:
30.818 +0.91 0.398 +2.14
31.438 +0.62 0.393 +1.33
31.597 +0.04 0.060 +0.02
31.668 -0.01 0.013 0.00
Relaxed:
P1; a 6.655, b 11.388, c 12.451, α 113.4, β 95.2, γ 94.7
Lu 0.503 0.811 0.395
Ta 0.028 0.488 0.980
Ta 0.697 0.066 0.261
Ta 0.414 0.977 0.751
Se 0.290 0.555 0.538
Br 0.454 0.395 0.570
Br 0.111 0.439 0.350
Br 0.639 0.612 0.428
Br 0.194 0.813 0.534
Br 0.558 0.248 0.245
Br 0.706 0.978 0.619
Br 0.391 0.035 0.380
Br 0.826 0.860 0.295
Br 0.284 0.148 0.702
Br 0.485 0.903 0.085
Br 0.544 0.774 0.754
Br 0.889 0.195 0.461
Br 0.120 0.940 0.839
Br 0.024 0.564 0.653
Br 0.991 0.070 0.161
Br 0.638 0.117 0.924
Br 0.177 0.320 0.031
Br 0.763 0.486 0.107
Br 0.345 0.524 0.902
Br 0.835 0.341 0.794
Br 0.252 0.668 0.201
Br 0.916 0.686 0.968
Lu has 6 Br at 2.64–2.81 Å; Ta has 6 Br at 2.39–2.87 Å; Se has 3 Br at 2.33–2.36 Å.
By those neighbours, no two Lu share an anion; no two Ta share an anion; no two Se share an anion. All the bonds between cations and anions together form isolated groups.

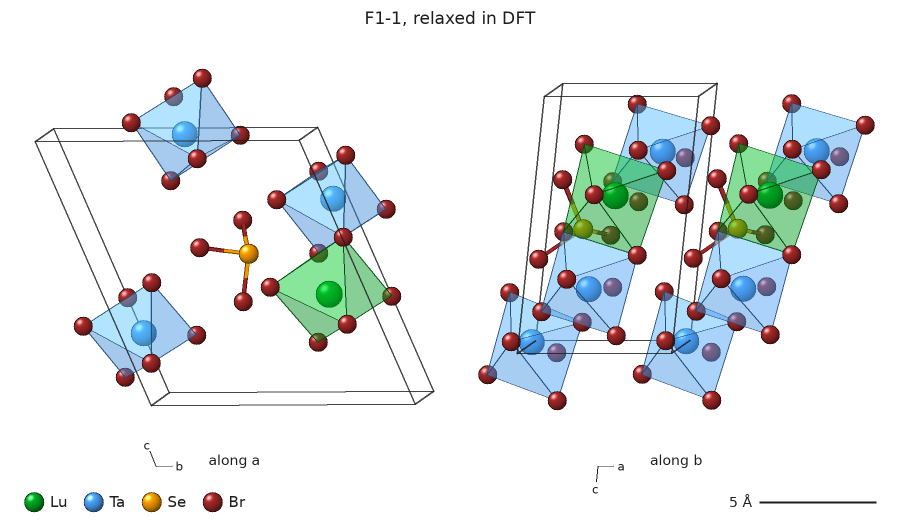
F1-1, relaxed in DFT, seen along a (left) and along b (right), with its conventional cell outlined. Polyhedra are drawn round Lu and Ta.

Volume 31.67 Å³/atom. Energy +11.4 meV/atom above DFT's lowest, where the learned potential had +7.3 above its own lowest of these.
On the final k-mesh, 4×3×2, the largest force is 0.045 eV/Å.
The gap is 1.74 eV, and the smallest direct one 1.78 eV.
The valence top lies at R_2, and is 99% Br p. Its inverse masses along x, y and z are 0.29, 0.12 and 0.00 per electron mass.
The conduction bottom lies at Z, and is 39% Br p, 28% Ta d, 24% Se p, 3% Br d and 3% Se s. Its inverse masses along x, y and z are 0.04, 0.37 and 0.04 per electron mass.
The relaxation and the bands in r²SCAN+rVV10 took 9199 s on 16 CPU cores (Intel(R) Xeon(R) Processor).
In our DFT code, on that code's own k-mesh, r²SCAN without rVV10 gives a gap of 1.77 eV and the hybrid with 22.9% exact exchange 3.22 eV. That share is 1/ε∞, with ε∞ = 4.37 from r²SCAN's linear response for S1, since this one's own ε∞ wasn't calculated. Adding the shift gives 3.19 eV.
The bands nearest the valence top, in eV from it:
Γ: -0.59 -0.56 -0.51 -0.41 -0.37 -0.33 -0.24 -0.13 1.78 1.99 2.11 2.18 2.23 2.28 2.40 2.41
X: -0.66 -0.62 -0.57 -0.51 -0.47 -0.40 -0.32 -0.01 1.78 1.98 2.09 2.17 2.19 2.27 2.36 2.42
Y: -0.62 -0.60 -0.58 -0.49 -0.40 -0.33 -0.27 -0.12 1.82 1.97 2.12 2.15 2.23 2.32 2.40 2.44
Z: -0.63 -0.57 -0.52 -0.46 -0.43 -0.34 -0.23 -0.13 1.74 2.01 2.12 2.15 2.21 2.31 2.35 2.44
R_2: -0.67 -0.65 -0.59 -0.52 -0.47 -0.36 -0.34 0.00 1.78 1.98 2.08 2.16 2.21 2.30 2.39 2.41
T_2: -0.64 -0.59 -0.54 -0.49 -0.40 -0.32 -0.24 -0.13 1.75 2.01 2.15 2.20 2.22 2.27 2.36 2.44
U_2: -0.70 -0.65 -0.50 -0.46 -0.41 -0.35 -0.32 0.00 1.78 1.97 2.06 2.13 2.17 2.29 2.39 2.44
V_2: -0.67 -0.64 -0.60 -0.52 -0.51 -0.37 -0.34 -0.01 1.80 1.97 2.09 2.11 2.22 2.33 2.41 2.44
0.5 of the way from Γ to X: -0.66 -0.62 -0.56 -0.51 -0.40 -0.35 -0.32 -0.05 1.79 2.03 2.08 2.17 2.22 2.30 2.37 2.41
0.5 of the way from Y to Γ: -0.62 -0.58 -0.52 -0.45 -0.38 -0.33 -0.25 -0.12 1.80 1.98 2.12 2.15 2.24 2.30 2.39 2.42
0.5 of the way from Γ to Z: -0.62 -0.56 -0.55 -0.44 -0.39 -0.34 -0.23 -0.13 1.76 2.00 2.11 2.17 2.22 2.29 2.37 2.42
0.5 of the way from R_2 to Γ: -0.66 -0.58 -0.57 -0.50 -0.44 -0.35 -0.29 -0.05 1.79 2.03 2.07 2.19 2.22 2.30 2.36 2.41
0.5 of the way from Γ to T_2: -0.59 -0.57 -0.52 -0.47 -0.39 -0.33 -0.24 -0.13 1.77 1.99 2.12 2.19 2.22 2.29 2.37 2.43
0.5 of the way from U_2 to Γ: -0.68 -0.57 -0.54 -0.49 -0.44 -0.34 -0.29 -0.05 1.78 2.03 2.07 2.17 2.22 2.29 2.38 2.41
0.5 of the way from Γ to V_2: -0.66 -0.62 -0.57 -0.52 -0.46 -0.35 -0.30 -0.05 1.79 2.02 2.10 2.16 2.23 2.32 2.38 2.43
The density of states per eV and atom, smeared by 0.1 eV, against the energy in eV from the valence top. An orbital's share counts only what lies in the atoms' spheres. Energies with no states are left out. Columns: total, Se p, Br p, Lu d, Lu f, Ta d.
-5.8: 0.15 0.04 0.05 0.00 0.00 0.00
-5.6: 0.50 0.13 0.16 0.00 0.00 0.00
-5.4: 0.09 0.02 0.03 0.00 0.00 0.00
-5.2: 0.18 0.05 0.05 0.00 0.00 0.00
-5.0: 0.18 0.04 0.05 0.00 0.00 0.00
-4.8: 0.12 0.00 0.05 0.00 0.00 0.00
-4.6: 0.34 0.00 0.14 0.00 0.01 0.00
-4.4: 0.39 0.00 0.15 0.00 0.04 0.00
-4.2: 0.84 0.00 0.12 0.00 0.57 0.01
-4.0: 2.29 0.00 0.23 0.00 1.76 0.06
-3.8: 0.95 0.00 0.35 0.00 0.16 0.13
-3.6: 0.96 0.00 0.42 0.00 0.01 0.15
-3.4: 1.26 0.00 0.56 0.01 0.01 0.14
-3.2: 1.28 0.00 0.59 0.01 0.01 0.12
-3.0: 1.27 0.00 0.60 0.01 0.01 0.08
-2.8: 1.16 0.00 0.56 0.01 0.00 0.08
-2.6: 1.01 0.00 0.49 0.01 0.00 0.06
-2.4: 0.91 0.00 0.46 0.01 0.00 0.04
-2.2: 0.94 0.00 0.50 0.01 0.00 0.03
-2.0: 1.06 0.00 0.59 0.01 0.00 0.02
-1.8: 1.14 0.00 0.66 0.01 0.00 0.02
-1.6: 1.18 0.00 0.70 0.01 0.00 0.02
-1.4: 1.35 0.00 0.81 0.01 0.00 0.01
-1.2: 1.49 0.00 0.91 0.01 0.00 0.01
-1.0: 1.45 0.00 0.91 0.01 0.00 0.01
-0.8: 1.51 0.00 0.96 0.00 0.00 0.01
-0.6: 1.37 0.00 0.88 0.00 0.00 0.01
-0.4: 1.02 0.00 0.67 0.00 0.00 0.01
-0.2: 0.42 0.00 0.28 0.00 0.00 0.00
0.0: 0.25 0.00 0.16 0.00 0.00 0.00
0.2: 0.02 0.00 0.01 0.00 0.00 0.00
1.6: 0.06 0.01 0.02 0.00 0.00 0.01
1.8: 0.33 0.05 0.09 0.00 0.00 0.08
2.0: 0.62 0.03 0.11 0.00 0.00 0.30
2.2: 1.03 0.07 0.20 0.00 0.00 0.45
2.4: 1.07 0.11 0.24 0.00 0.00 0.41
2.6: 0.87 0.05 0.18 0.00 0.00 0.39
2.8: 0.45 0.01 0.09 0.00 0.00 0.23
3.0: 0.02 0.00 0.01 0.00 0.00 0.01
4.0: 0.05 0.00 0.01 0.00 0.00 0.02
4.2: 0.51 0.00 0.08 0.03 0.00 0.22
4.4: 0.57 0.00 0.09 0.07 0.00 0.22
4.6: 0.63 0.00 0.09 0.13 0.00 0.19
4.8: 0.19 0.00 0.02 0.07 0.00 0.03
5.0: 0.54 0.00 0.06 0.22 0.00 0.07
5.2: 0.39 0.00 0.06 0.09 0.00 0.11
5.4: 0.28 0.00 0.05 0.02 0.00 0.12
5.6: 0.16 0.00 0.03 0.00 0.00 0.08
5.8: 0.01 0.00 0.00 0.00 0.00 0.00
6.0: 0.01 0.00 0.00 0.00 0.00 0.00
6.2: 0.02 0.00 0.00 0.00 0.00 0.00
6.4: 0.09 0.00 0.01 0.03 0.00 0.00
6.6: 0.33 0.00 0.03 0.13 0.00 0.01
6.8: 0.43 0.00 0.04 0.15 0.00 0.01
7.0: 0.29 0.00 0.03 0.05 0.00 0.01
7.2: 0.25 0.00 0.02 0.01 0.00 0.00
7.4: 0.26 0.00 0.03 0.00 0.00 0.00
7.6: 0.38 0.00 0.03 0.01 0.00 0.00
7.8: 0.55 0.00 0.04 0.01 0.00 0.01

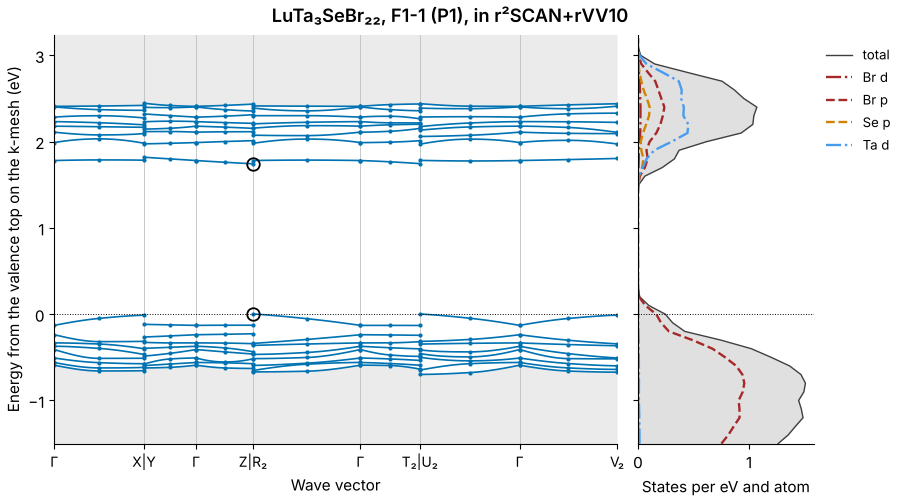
Bands and density of states of F1-1, in its cell of 27 atoms. The gap is 1.74 eV and indirect. The valence top lies at R₂ with most weight on Br p, and the conduction bottom at Z with most on Br p. Dots are calculated levels and lines join them in order of energy; only 16 bands round the valence top were kept, and any others lie in the grey areas. Rings mark the band edges.

F1-2, an ordering of polymorph F1, has 54 atoms in the cell that was calculated.
Its relaxation, from the learned potential's structure, with the volume in Å³/atom, the pressure in GPa, the largest force in eV/Å and the energy in meV/atom above the last step's:
30.737 +0.87 0.408 +0.89
31.356 +0.59 0.403 +0.22
31.356 +0.61 0.406 +1.27
31.987 +0.36 0.399 +1.49
31.502 +0.02 0.067 +0.02
31.510 +0.03 0.012 0.00
Relaxed:
P1; a 12.649, b 13.111, c 13.267, α 99.5, β 116.4, γ 110.7
Lu 0.414 0.606 0.953
Lu 0.422 0.600 0.458
Ta 0.509 0.019 0.737
Ta 0.807 0.741 0.554
Ta 0.227 0.251 0.907
Ta 0.023 0.450 0.355
Ta 0.509 0.021 0.242
Ta 0.803 0.740 0.052
Se 0.017 0.463 0.864
Se 0.236 0.243 0.418
Br 0.824 0.432 0.688
Br 0.090 0.652 0.994
Br 0.181 0.573 0.771
Br 0.278 0.468 0.042
Br 0.005 0.758 0.724
Br 0.358 0.382 0.825
Br 0.659 0.624 0.637
Br 0.564 0.706 0.866
Br 0.446 0.292 0.587
Br 0.815 0.918 0.164
Br 0.021 0.247 0.738
Br 0.738 0.540 0.425
Br 0.101 0.164 0.992
Br 0.910 0.348 0.944
Br 0.912 0.840 0.459
Br 0.195 0.076 0.279
Br 0.288 0.973 0.060
Br 0.381 0.893 0.807
Br 0.626 0.101 0.638
Br 0.552 0.208 0.361
Br 0.462 0.800 0.104
Br 0.716 0.027 0.398
Br 0.825 0.428 0.183
Br 0.092 0.644 0.487
Br 0.175 0.564 0.277
Br 0.263 0.477 0.538
Br 0.000 0.755 0.223
Br 0.367 0.386 0.325
Br 0.653 0.623 0.130
Br 0.566 0.707 0.370
Br 0.446 0.301 0.081
Br 0.820 0.918 0.667
Br 0.002 0.265 0.231
Br 0.733 0.541 0.920
Br 0.098 0.147 0.486
Br 0.921 0.344 0.448
Br 0.913 0.842 0.961
Br 0.195 0.077 0.778
Br 0.291 0.971 0.555
Br 0.377 0.893 0.309
Br 0.620 0.099 0.138
Br 0.550 0.205 0.857
Br 0.465 0.800 0.598
Br 0.720 0.029 0.896
Lu has 6 Br at 2.64–2.81 Å; Ta has 6 Br at 2.39–2.86 Å; Se has 3 Br at 2.33–2.39 Å.
By those neighbours, no two Lu share an anion; no two Ta share an anion; no two Se share an anion. All the bonds between cations and anions together form isolated groups.

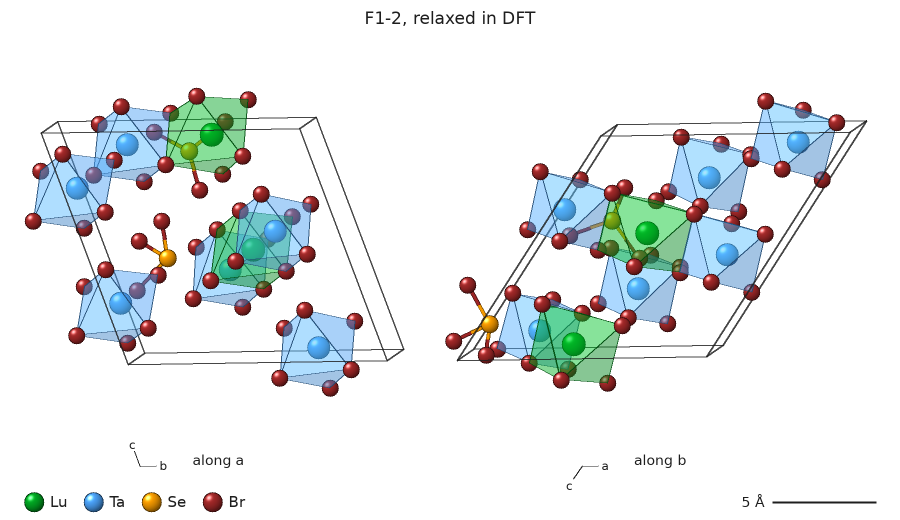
F1-2, relaxed in DFT, seen along a (left) and along b (right), with its conventional cell outlined. Polyhedra are drawn round Lu and Ta.

Volume 31.51 Å³/atom. Energy +12.9 meV/atom above DFT's lowest, where the learned potential had +9.3 above its own lowest of these.
On the final k-mesh, 3×2×2, the largest force is 0.023 eV/Å.
The gap is 1.72 eV, and the smallest direct one 1.73 eV.
The valence top lies at k = (0.000, 0.500, 0.000) in the calculated cell's axes, and is 100% Br p. Its inverse masses along x, y and z are 0.07, 0.03 and 0.20 per electron mass.
The conduction bottom lies at k = (0.333, 0.000, 0.500) in the calculated cell's axes, and is 39% Br p, 28% Ta d, 24% Se p and 3% Br d. Its inverse masses along x, y and z are 0.06, 0.06 and 0.04 per electron mass.
The relaxation and the bands in r²SCAN+rVV10 took 7098 s on 60 CPU cores (AMD EPYC), not counting earlier runs of it.
In our DFT code, on that code's own k-mesh, r²SCAN without rVV10 gives a gap of 1.73 eV and the hybrid with 22.9% exact exchange 3.18 eV. That share is 1/ε∞, with ε∞ = 4.37 from r²SCAN's linear response for S1, since this one's own ε∞ wasn't calculated. Adding the shift gives 3.17 eV.
The density of states per eV and atom, smeared by 0.1 eV, against the energy in eV from the valence top. An orbital's share counts only what lies in the atoms' spheres. Energies with no states are left out. Columns: total, Se p, Br p, Lu d, Lu f, Ta d.
-5.8: 0.19 0.05 0.06 0.00 0.00 0.00
-5.6: 0.42 0.11 0.13 0.00 0.00 0.00
-5.4: 0.14 0.04 0.04 0.00 0.00 0.00
-5.2: 0.27 0.07 0.07 0.00 0.00 0.00
-5.0: 0.09 0.02 0.03 0.00 0.00 0.00
-4.8: 0.18 0.00 0.08 0.00 0.00 0.00
-4.6: 0.37 0.00 0.15 0.00 0.01 0.00
-4.4: 0.39 0.00 0.13 0.00 0.09 0.00
-4.2: 1.60 0.00 0.13 0.00 1.31 0.01
-4.0: 1.64 0.00 0.26 0.00 1.05 0.08
-3.8: 0.85 0.00 0.36 0.00 0.04 0.14
-3.6: 0.98 0.00 0.43 0.00 0.01 0.15
-3.4: 1.32 0.00 0.60 0.01 0.01 0.14
-3.2: 1.26 0.00 0.58 0.01 0.01 0.11
-3.0: 1.29 0.00 0.62 0.01 0.01 0.09
-2.8: 1.12 0.00 0.54 0.01 0.00 0.07
-2.6: 0.91 0.00 0.45 0.01 0.00 0.05
-2.4: 0.92 0.00 0.47 0.01 0.00 0.04
-2.2: 0.95 0.00 0.51 0.01 0.00 0.03
-2.0: 1.08 0.00 0.60 0.01 0.00 0.02
-1.8: 1.20 0.00 0.69 0.01 0.00 0.02
-1.6: 1.23 0.00 0.73 0.01 0.00 0.02
-1.4: 1.34 0.00 0.81 0.01 0.00 0.01
-1.2: 1.42 0.00 0.88 0.01 0.00 0.01
-1.0: 1.44 0.00 0.90 0.00 0.00 0.01
-0.8: 1.45 0.00 0.92 0.00 0.00 0.01
-0.6: 1.31 0.00 0.85 0.00 0.00 0.01
-0.4: 0.96 0.00 0.63 0.00 0.00 0.01
-0.2: 0.40 0.00 0.26 0.00 0.00 0.00
0.0: 0.24 0.00 0.16 0.00 0.00 0.00
0.2: 0.02 0.00 0.01 0.00 0.00 0.00
1.6: 0.10 0.02 0.03 0.00 0.00 0.02
1.8: 0.33 0.04 0.08 0.00 0.00 0.09
2.0: 0.75 0.04 0.13 0.00 0.00 0.36
2.2: 1.02 0.08 0.21 0.00 0.00 0.43
2.4: 0.97 0.09 0.22 0.00 0.00 0.38
2.6: 0.85 0.05 0.18 0.00 0.00 0.38
2.8: 0.41 0.01 0.08 0.00 0.00 0.21
3.0: 0.02 0.00 0.00 0.00 0.00 0.01
4.0: 0.21 0.00 0.03 0.02 0.00 0.08
4.2: 0.49 0.00 0.07 0.06 0.00 0.19
4.4: 0.60 0.00 0.09 0.07 0.00 0.24
4.6: 0.36 0.00 0.05 0.07 0.00 0.12
4.8: 0.48 0.00 0.06 0.19 0.00 0.07
5.0: 0.47 0.00 0.06 0.17 0.00 0.09
5.2: 0.33 0.00 0.06 0.06 0.00 0.11
5.4: 0.23 0.00 0.04 0.01 0.00 0.11
5.6: 0.15 0.00 0.03 0.00 0.00 0.07
5.8: 0.01 0.00 0.00 0.00 0.00 0.00
6.0: 0.01 0.00 0.00 0.00 0.00 0.00
6.2: 0.02 0.00 0.00 0.00 0.00 0.00
6.4: 0.18 0.00 0.02 0.06 0.00 0.00
6.6: 0.36 0.00 0.03 0.15 0.00 0.00
6.8: 0.34 0.00 0.03 0.11 0.00 0.01
7.0: 0.23 0.00 0.02 0.03 0.00 0.01
7.2: 0.27 0.00 0.03 0.01 0.00 0.01
7.4: 0.32 0.00 0.03 0.01 0.00 0.01
7.6: 0.37 0.00 0.03 0.01 0.00 0.01

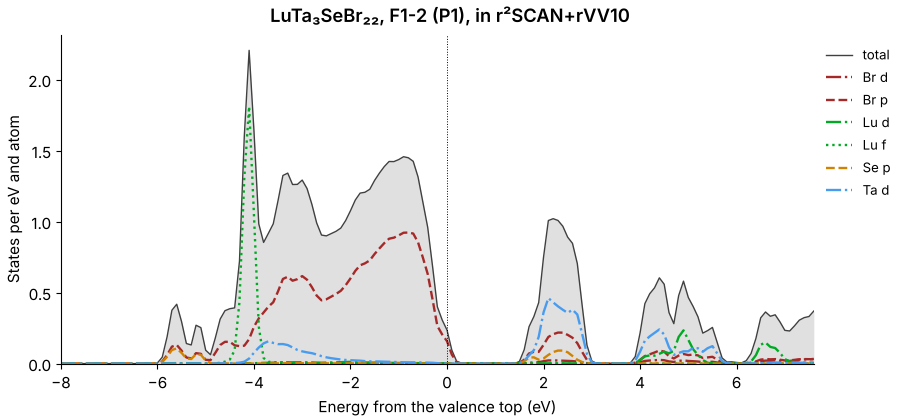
Density of states of F1-2, smeared by 0.1 eV. The gap on the k-mesh is 1.72 eV. The valence top has most weight on Br p, and the conduction bottom on Br p. No bands along a path were calculated for this cell of 54 atoms.

F1-SQS, a special quasirandom structure of polymorph F1, has 54 atoms in the cell that was calculated.
Relaxed:
P1; a 12.585, b 13.104, c 13.220, α 99.5, β 116.0, γ 110.6
Lu 0.420 0.603 0.958
Lu 0.429 0.611 0.462
Ta 0.023 0.452 0.856
Ta 0.807 0.741 0.550
Ta 0.025 0.456 0.359
Ta 0.509 0.017 0.243
Ta 0.805 0.739 0.052
Ta 0.231 0.250 0.412
Se 0.513 0.027 0.756
Se 0.233 0.236 0.911
Br 0.827 0.431 0.683
Br 0.090 0.646 0.987
Br 0.176 0.569 0.777
Br 0.262 0.479 0.037
Br 0.006 0.761 0.721
Br 0.370 0.394 0.824
Br 0.656 0.618 0.632
Br 0.569 0.710 0.871
Br 0.441 0.296 0.584
Br 0.819 0.917 0.167
Br 0.003 0.268 0.730
Br 0.739 0.540 0.422
Br 0.087 0.134 0.970
Br 0.918 0.344 0.945
Br 0.908 0.839 0.453
Br 0.184 0.077 0.273
Br 0.294 0.972 0.060
Br 0.387 0.898 0.833
Br 0.612 0.118 0.639
Br 0.549 0.203 0.363
Br 0.467 0.802 0.104
Br 0.716 0.024 0.402
Br 0.827 0.424 0.183
Br 0.098 0.645 0.493
Br 0.172 0.555 0.274
Br 0.265 0.467 0.535
Br 0.002 0.754 0.223
Br 0.352 0.378 0.324
Br 0.657 0.622 0.134
Br 0.561 0.698 0.360
Br 0.440 0.284 0.083
Br 0.806 0.911 0.656
Br 0.015 0.260 0.241
Br 0.738 0.541 0.923
Br 0.092 0.165 0.486
Br 0.922 0.344 0.447
Br 0.914 0.839 0.958
Br 0.209 0.084 0.764
Br 0.266 0.982 0.580
Br 0.377 0.892 0.312
Br 0.632 0.104 0.149
Br 0.560 0.211 0.876
Br 0.448 0.793 0.589
Br 0.729 0.035 0.903
Lu has 6 Br at 2.55–2.88 Å; Ta has 6 Br at 2.37–2.83 Å; Se has 3 or 5 Br at 2.35–2.71 Å.
By those neighbours, no two Lu share an anion; the Ta polyhedra share edges with one another and form isolated groups; no two Se share an anion. All the bonds between cations and anions together form isolated groups.
Volume 31.44 Å³/atom. Energy +39.2 meV/atom above DFT's lowest, where the learned potential had +37.3 above its own lowest of these.
On the final k-mesh, 3×2×2, the largest force is 0.018 eV/Å.
The gap is 1.14 eV, and the smallest direct one 1.14 eV.
The valence top lies at k = (0.333, 0.000, 0.500) in the calculated cell's axes, and is 98% Br p. Its inverse masses along x, y and z are 0.07, 0.04 and 0.13 per electron mass.
The conduction bottom lies at k = (0.000, 0.500, 0.000) in the calculated cell's axes, and is 74% Ta d and 21% Br p. Its inverse masses along x, y and z are -0.01, 0.07 and 0.12 per electron mass.
The relaxation and the bands in r²SCAN+rVV10 took 9428 s on 60 CPU cores (Intel(R) Xeon(R) Processor).
In our DFT code, on that code's own k-mesh, r²SCAN without rVV10 gives a gap of 1.13 eV and the hybrid with 22.9% exact exchange 2.48 eV. That share is 1/ε∞, with ε∞ = 4.37 from r²SCAN's linear response for S1, since this one's own ε∞ wasn't calculated. Adding the shift gives 2.49 eV.

S1, an ordered state, has 27 atoms in the cell that was calculated.
Its relaxation, from the learned potential's structure, with the volume in Å³/atom, the pressure in GPa, the largest force in eV/Å and the energy in meV/atom above the last step's:
30.446 +0.94 0.294 +2.26
31.059 +0.65 0.293 +1.35
31.284 +0.02 0.038 0.00
Relaxed:
P1; a 6.598, b 7.231, c 18.299, α 100.4, β 99.9, γ 91.1
Lu 0.620 0.778 0.188
Ta 0.343 0.667 0.629
Ta 0.438 0.065 0.828
Ta 0.717 0.166 0.381
Se 0.063 0.563 0.078
Br 0.655 0.050 0.948
Br 0.850 0.818 0.329
Br 0.632 0.842 0.598
Br 0.564 0.721 0.771
Br 0.061 0.538 0.681
Br 0.998 0.289 0.328
Br 0.854 0.557 0.958
Br 0.925 0.922 0.131
Br 0.490 0.366 0.600
Br 0.932 0.161 0.502
Br 0.721 0.194 0.777
Br 0.371 0.754 0.046
Br 0.123 0.678 0.510
Br 0.494 0.127 0.239
Br 0.200 0.262 0.046
Br 0.425 0.987 0.409
Br 0.293 0.367 0.857
Br 0.300 0.603 0.226
Br 0.146 0.891 0.859
Br 0.218 0.011 0.687
Br 0.769 0.428 0.137
Br 0.570 0.467 0.411
Lu has 6 Br at 2.69–2.80 Å; Ta has 6 Br at 2.41–2.74 Å; Se has 6 Br at 2.38–2.84 Å.
By those neighbours, no two Lu share an anion; the Ta polyhedra share edges with one another and form isolated groups; no two Se share an anion. All the bonds between cations and anions together form isolated groups and chains.

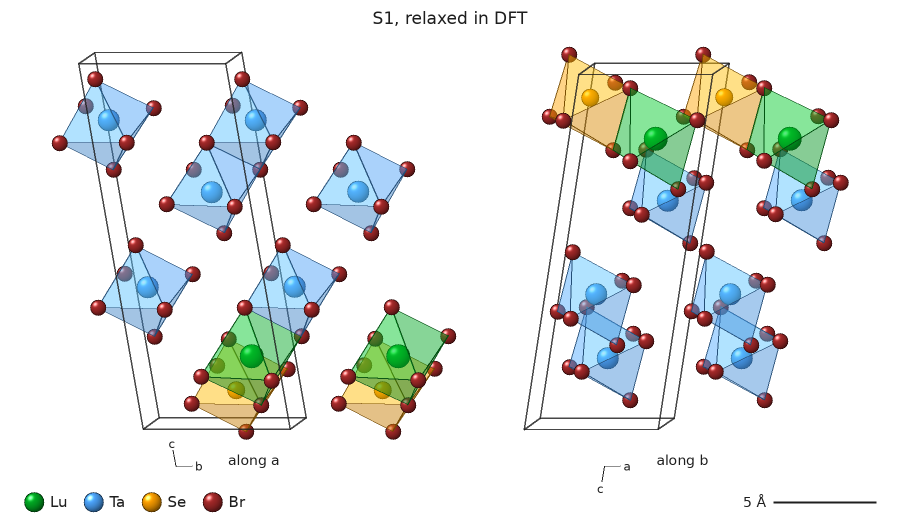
S1, relaxed in DFT, seen along a (left) and along b (right), with its conventional cell outlined. Polyhedra are drawn round Lu, Ta and Se.

Volume 31.28 Å³/atom. Energy 0.0 meV/atom above DFT's lowest, where the learned potential had 0.0 above its own lowest of these.
On the final k-mesh, 4×3×2, the largest force is 0.036 eV/Å.
The gap is 2.14 eV, and the smallest direct one 2.17 eV.
The valence top lies at R_2, and is 98% Br p. Its inverse masses along x, y and z are 0.16, 0.15 and 0.21 per electron mass.
The conduction bottom lies at U_2, and is 46% Br p, 44% Se p and 4% Ta d. Its inverse masses along x, y and z are 0.29, 0.12 and 0.04 per electron mass.
The relaxation and the bands in r²SCAN+rVV10 took 2851 s on 16 CPU cores (AMD EPYC).
In our DFT code, on that code's own k-mesh, r²SCAN without rVV10 gives a gap of 2.17 eV and the hybrid with 22.9% exact exchange 3.52 eV. That share is 1/ε∞, with ε∞ = 4.37 from r²SCAN's linear response for this state. Adding the shift gives 3.49 eV.
The bands nearest the valence top, in eV from it:
Γ: -0.19 -0.15 -0.12 -0.10 -0.08 -0.08 -0.06 -0.03 2.17 2.48 2.54 2.56 2.63 2.66 2.71 2.73
X: -0.25 -0.24 -0.18 -0.16 -0.14 -0.12 -0.08 -0.04 2.15 2.45 2.55 2.58 2.67 2.74 2.80 2.88
Y: -0.30 -0.22 -0.20 -0.17 -0.12 -0.10 -0.08 -0.03 2.28 2.48 2.50 2.54 2.63 2.68 2.72 2.80
Z: -0.23 -0.20 -0.13 -0.11 -0.09 -0.06 -0.05 0.00 2.17 2.48 2.53 2.58 2.61 2.66 2.71 2.77
R_2: -0.35 -0.29 -0.22 -0.16 -0.12 -0.10 -0.04 0.00 2.26 2.50 2.51 2.58 2.70 2.75 2.76 2.80
T_2: -0.28 -0.22 -0.20 -0.18 -0.13 -0.10 -0.08 -0.04 2.28 2.47 2.51 2.58 2.59 2.67 2.72 2.80
U_2: -0.27 -0.24 -0.19 -0.16 -0.14 -0.12 -0.09 -0.03 2.14 2.47 2.54 2.58 2.66 2.74 2.81 2.87
V_2: -0.31 -0.27 -0.22 -0.16 -0.13 -0.11 -0.03 -0.01 2.25 2.50 2.52 2.58 2.68 2.74 2.75 2.81
0.5 of the way from Γ to X: -0.23 -0.21 -0.18 -0.14 -0.13 -0.08 -0.06 -0.03 2.16 2.47 2.50 2.60 2.67 2.73 2.77 2.81
0.5 of the way from Y to Γ: -0.30 -0.25 -0.20 -0.15 -0.10 -0.06 -0.04 -0.01 2.22 2.46 2.54 2.58 2.64 2.67 2.76 2.78
0.5 of the way from Γ to Z: -0.20 -0.17 -0.13 -0.11 -0.10 -0.06 -0.05 -0.01 2.17 2.48 2.53 2.57 2.62 2.66 2.71 2.75
0.5 of the way from R_2 to Γ: -0.32 -0.28 -0.22 -0.17 -0.13 -0.10 -0.04 0.00 2.21 2.48 2.52 2.61 2.68 2.73 2.77 2.83
0.5 of the way from Γ to T_2: -0.29 -0.24 -0.21 -0.13 -0.11 -0.05 -0.04 0.00 2.22 2.46 2.53 2.59 2.64 2.67 2.75 2.78
0.5 of the way from U_2 to Γ: -0.22 -0.20 -0.17 -0.14 -0.12 -0.09 -0.06 -0.03 2.16 2.46 2.50 2.61 2.67 2.74 2.77 2.81
0.5 of the way from Γ to V_2: -0.30 -0.27 -0.20 -0.18 -0.11 -0.09 -0.04 -0.01 2.21 2.45 2.54 2.62 2.71 2.73 2.76 2.81
The density of states per eV and atom, smeared by 0.1 eV, against the energy in eV from the valence top. An orbital's share counts only what lies in the atoms' spheres. Energies with no states are left out. Columns: total, Se p, Br p, Br d, Lu d, Lu f, Ta s, Ta d.
-5.2: 0.01 0.00 0.00 0.00 0.00 0.00 0.00 0.00
-5.0: 0.35 0.09 0.10 0.00 0.00 0.00 0.00 0.00
-4.8: 0.64 0.16 0.18 0.00 0.00 0.00 0.00 0.00
-4.6: 0.12 0.03 0.03 0.00 0.00 0.00 0.00 0.00
-4.4: 0.17 0.00 0.07 0.00 0.00 0.00 0.02 0.00
-4.2: 0.36 0.00 0.15 0.00 0.00 0.00 0.04 0.01
-4.0: 0.43 0.00 0.18 0.00 0.00 0.01 0.05 0.00
-3.8: 0.56 0.00 0.08 0.00 0.00 0.38 0.01 0.01
-3.6: 2.39 0.00 0.20 0.00 0.00 1.93 0.00 0.08
-3.4: 1.05 0.00 0.35 0.00 0.00 0.24 0.00 0.12
-3.2: 1.34 0.00 0.59 0.01 0.00 0.01 0.01 0.21
-3.0: 1.15 0.00 0.52 0.01 0.00 0.00 0.00 0.14
-2.8: 1.15 0.00 0.53 0.00 0.00 0.00 0.00 0.09
-2.6: 1.23 0.00 0.58 0.00 0.01 0.00 0.00 0.08
-2.4: 1.09 0.00 0.53 0.00 0.01 0.00 0.00 0.06
-2.2: 0.97 0.00 0.49 0.00 0.01 0.00 0.00 0.04
-2.0: 0.86 0.00 0.45 0.00 0.02 0.00 0.00 0.03
-1.8: 0.90 0.00 0.48 0.00 0.01 0.00 0.00 0.03
-1.6: 1.12 0.00 0.62 0.00 0.01 0.00 0.00 0.04
-1.4: 1.23 0.00 0.70 0.00 0.01 0.00 0.00 0.03
-1.2: 1.31 0.00 0.76 0.00 0.01 0.01 0.00 0.02
-1.0: 1.45 0.00 0.87 0.00 0.01 0.00 0.00 0.02
-0.8: 1.46 0.00 0.90 0.00 0.01 0.00 0.00 0.01
-0.6: 1.42 0.00 0.89 0.00 0.00 0.00 0.00 0.01
-0.4: 1.45 0.00 0.93 0.00 0.00 0.00 0.00 0.01
-0.2: 1.73 0.00 1.14 0.00 0.00 0.00 0.00 0.01
0.0: 1.06 0.00 0.71 0.00 0.00 0.00 0.00 0.01
0.2: 0.05 0.00 0.03 0.00 0.00 0.00 0.00 0.00
2.0: 0.04 0.01 0.01 0.00 0.00 0.00 0.00 0.00
2.2: 0.28 0.08 0.09 0.01 0.00 0.00 0.00 0.01
2.4: 0.48 0.02 0.08 0.01 0.00 0.00 0.00 0.24
2.6: 1.16 0.03 0.19 0.03 0.00 0.00 0.00 0.62
2.8: 1.38 0.08 0.29 0.03 0.00 0.00 0.00 0.62
3.0: 0.98 0.11 0.25 0.02 0.00 0.00 0.00 0.35
3.2: 0.12 0.02 0.03 0.00 0.00 0.00 0.00 0.04
4.4: 0.15 0.00 0.02 0.01 0.00 0.00 0.00 0.07
4.6: 0.24 0.00 0.04 0.01 0.01 0.00 0.00 0.11
4.8: 0.49 0.00 0.06 0.02 0.09 0.00 0.00 0.16
5.0: 0.45 0.00 0.06 0.02 0.09 0.00 0.00 0.14
5.2: 0.75 0.00 0.10 0.03 0.22 0.00 0.00 0.17
5.4: 0.58 0.00 0.09 0.02 0.15 0.00 0.00 0.15
5.6: 0.56 0.00 0.11 0.03 0.05 0.00 0.00 0.23
5.8: 0.12 0.00 0.02 0.01 0.01 0.00 0.00 0.05
6.2: 0.01 0.00 0.00 0.00 0.00 0.00 0.00 0.00
6.4: 0.01 0.00 0.00 0.00 0.00 0.00 0.00 0.00
6.6: 0.02 0.00 0.00 0.00 0.00 0.00 0.00 0.00
6.8: 0.05 0.00 0.00 0.00 0.01 0.00 0.00 0.00
7.0: 0.34 0.00 0.03 0.02 0.15 0.00 0.00 0.00
7.2: 0.34 0.00 0.03 0.02 0.14 0.00 0.01 0.00
7.4: 0.26 0.00 0.02 0.02 0.06 0.00 0.02 0.00
7.6: 0.31 0.00 0.03 0.02 0.03 0.00 0.03 0.00
7.8: 0.32 0.00 0.03 0.03 0.01 0.00 0.04 0.00
8.0: 0.48 0.00 0.04 0.05 0.01 0.00 0.05 0.01

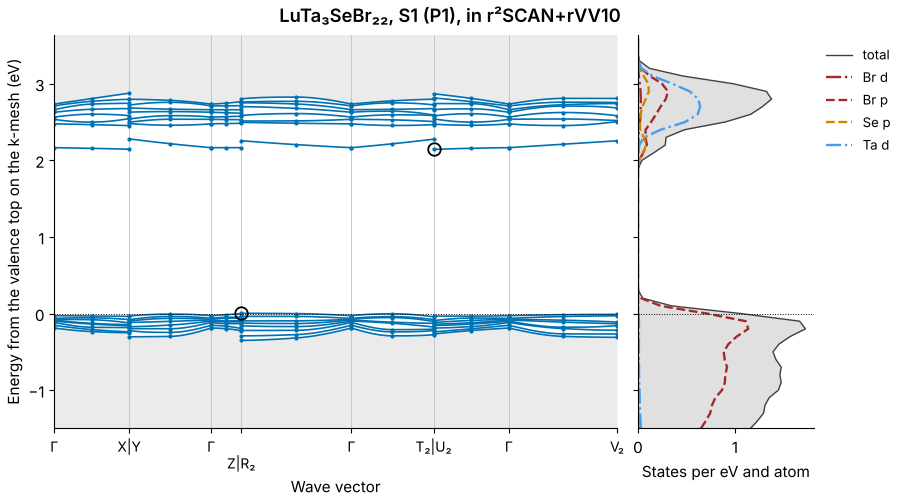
Bands and density of states of S1, in its cell of 27 atoms. The gap is 2.14 eV and indirect. The valence top lies at R₂ with most weight on Br p, and the conduction bottom at U₂ with most on Br p. Dots are calculated levels and lines join them in order of energy; only 16 bands round the valence top were kept, and any others lie in the grey areas. Rings mark the band edges.

S1132, an ordered state, has 54 atoms in the cell that was calculated.
Relaxed:
Pc; a 13.063, b 9.991, c 17.010, α 90.0, β 123.3, γ 90.0
Lu 2a 0.024 0.765 0.430
Ta 2a 0.526 0.990 0.020
Ta 2a 0.512 0.489 0.250
Ta 2a 0.017 0.530 0.798
Se 2a 0.016 0.044 0.558
Br 2a 0.598 0.206 0.003
Br 2a 0.855 0.690 0.749
Br 2a 0.344 0.489 0.269
Br 2a 0.460 0.520 0.589
Br 2a 0.995 0.496 0.148
Br 2a 0.184 0.194 0.113
Br 2a 0.842 0.171 0.953
Br 2a 0.003 0.010 0.689
Br 2a 0.857 0.203 0.476
Br 2a 0.037 0.983 0.886
Br 2a 0.185 0.805 0.130
Br 2a 0.713 0.499 0.397
Br 2a 0.170 0.679 0.364
Br 2a 0.588 0.235 0.508
Br 2a 0.694 0.009 0.689
Br 2a 0.374 0.013 0.348
Br 2a 0.371 0.999 0.554
Br 2a 0.532 0.243 0.258
Br 2a 0.852 0.338 0.751
Br 2a 0.187 0.315 0.366
Br 2a 0.517 0.264 0.744
Br 2a 0.047 0.488 0.464
Lu has 6 Br at 2.66–2.84 Å; Ta has 5 or 6 Br at 2.39–2.67 Å; Se has 3 Br at 2.36–2.39 Å.
By those neighbours, no two Lu share an anion; no two Ta share an anion; no two Se share an anion. All the bonds between cations and anions together form isolated groups.
Volume 34.36 Å³/atom. Energy +37.6 meV/atom above DFT's lowest, where the learned potential had +35.0 above its own lowest of these.
On the final k-mesh, 3×2×2, the largest force is 0.009 eV/Å.
The gap is 2.09 eV, and the smallest direct one 2.11 eV.
The valence top lies at k = (0.000, 0.000, 0.000) in the calculated cell's axes, and is 99% Br p. Its inverse masses along x, y and z are 0.22, 0.46 and 0.35 per electron mass.
The conduction bottom lies at k = (0.000, 0.500, 0.500) in the calculated cell's axes, and is 36% Ta d, 33% Br p, 22% Se p and 3% Br d. Its inverse masses along x, y and z are 1.07, 0.48 and 2.07 per electron mass.
The relaxation and the bands in r²SCAN+rVV10 took 25076 s on 16 CPU cores (AMD EPYC).
In our DFT code, on that code's own k-mesh, r²SCAN without rVV10 gives a gap of 2.14 eV and the hybrid with 22.9% exact exchange 3.59 eV. That share is 1/ε∞, with ε∞ = 4.37 from r²SCAN's linear response for S1, since this one's own ε∞ wasn't calculated. Adding the shift gives 3.53 eV.

S2, an ordered state, has 27 atoms in the cell that was calculated.
Its relaxation, from the learned potential's structure, with the volume in Å³/atom, the pressure in GPa, the largest force in eV/Å and the energy in meV/atom above the last step's:
30.414 +0.95 0.294 +2.24
31.026 +0.66 0.291 +1.29
31.276 +0.03 0.029 0.00
Relaxed:
P1; a 6.593, b 7.200, c 19.908, α 89.9, β 89.7, γ 63.3
Lu 0.983 0.628 0.187
Ta 0.261 0.065 0.630
Ta 0.175 0.266 0.829
Ta 0.890 0.815 0.381
Se 0.536 0.524 0.078
Br 0.414 0.119 0.926
Br 0.207 0.851 0.154
Br 0.452 0.292 0.618
Br 0.475 0.956 0.750
Br 0.054 0.868 0.664
Br 0.665 0.940 0.262
Br 0.311 0.669 0.979
Br 0.322 0.308 0.114
Br 0.572 0.766 0.580
Br 0.096 0.012 0.345
Br 0.383 0.461 0.794
Br 0.771 0.388 0.201
Br 0.021 0.217 0.534
Br 0.699 0.588 0.391
Br 0.831 0.234 0.022
Br 0.126 0.667 0.479
Br 0.864 0.566 0.878
Br 0.205 0.497 0.306
Br 0.988 0.036 0.844
Br 0.959 0.373 0.709
Br 0.742 0.762 0.067
Br 0.584 0.110 0.434
Lu has 6 Br at 2.69–2.80 Å; Ta has 6 Br at 2.41–2.74 Å; Se has 6 Br at 2.39–2.84 Å.
By those neighbours, no two Lu share an anion; the Ta polyhedra share edges with one another and form isolated groups; no two Se share an anion. All the bonds between cations and anions together form isolated groups and chains.

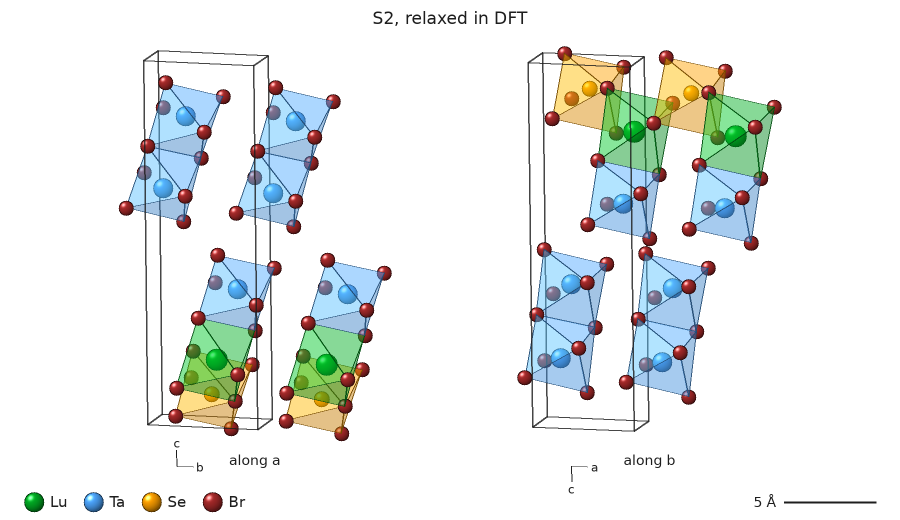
S2, relaxed in DFT, seen along a (left) and along b (right), with its conventional cell outlined. Polyhedra are drawn round Lu, Ta and Se.

Volume 31.28 Å³/atom. Energy 0.0 meV/atom above DFT's lowest, where the learned potential had +0.6 above its own lowest of these.
On the final k-mesh, 4×4×2, the largest force is 0.039 eV/Å.
The gap is 2.06 eV, and the smallest direct one 2.11 eV.
The valence top lies at k = (0.250, 0.250, 0.500) in the calculated cell's axes, and is 98% Br p. Its inverse masses along x, y and z are 0.26, 0.29 and 0.17 per electron mass.
The conduction bottom lies at Γ, and is 47% Br p and 45% Se p. Its inverse masses along x, y and z are 0.30, 0.57 and 0.00 per electron mass.
The relaxation and the bands in r²SCAN+rVV10 took 4448 s on 16 CPU cores (Intel(R) Xeon(R) Processor @ 2.80GHz).
In our DFT code, on that code's own k-mesh, r²SCAN without rVV10 gives a gap of 2.10 eV and the hybrid with 22.9% exact exchange 3.43 eV. That share is 1/ε∞, with ε∞ = 4.37 from r²SCAN's linear response for S1, since this one's own ε∞ wasn't calculated. Adding the shift gives 3.39 eV.
The bands nearest the valence top, in eV from it:
Γ: -0.23 -0.19 -0.16 -0.16 -0.13 -0.11 -0.09 -0.05 2.06 2.38 2.43 2.46 2.48 2.56 2.60 2.70
X: -0.22 -0.18 -0.16 -0.15 -0.13 -0.11 -0.08 -0.05 2.06 2.39 2.44 2.44 2.48 2.57 2.59 2.70
Y: -0.35 -0.32 -0.30 -0.27 -0.24 -0.16 -0.13 -0.09 2.28 2.39 2.49 2.56 2.64 2.69 2.71 2.77
Z: -0.34 -0.30 -0.28 -0.24 -0.20 -0.17 -0.11 -0.08 2.17 2.41 2.46 2.53 2.57 2.63 2.68 2.70
R: -0.39 -0.28 -0.28 -0.20 -0.17 -0.15 -0.09 -0.07 2.37 2.42 2.44 2.45 2.50 2.60 2.61 2.75
T: -0.40 -0.28 -0.27 -0.19 -0.17 -0.15 -0.10 -0.06 2.38 2.42 2.44 2.46 2.52 2.54 2.65 2.72
U: -0.33 -0.29 -0.28 -0.23 -0.20 -0.17 -0.11 -0.08 2.17 2.41 2.47 2.54 2.57 2.59 2.69 2.72
V: -0.36 -0.28 -0.26 -0.24 -0.22 -0.19 -0.16 -0.07 2.28 2.38 2.52 2.57 2.62 2.63 2.75 2.76
0.2 of the way from Γ to X: -0.23 -0.19 -0.17 -0.15 -0.13 -0.11 -0.09 -0.05 2.06 2.38 2.43 2.45 2.48 2.56 2.60 2.70
0.4 of the way from Γ to X: -0.22 -0.19 -0.17 -0.15 -0.13 -0.11 -0.08 -0.05 2.06 2.38 2.43 2.45 2.48 2.56 2.60 2.70
0.6 of the way from Γ to X: -0.22 -0.19 -0.17 -0.15 -0.13 -0.11 -0.08 -0.05 2.06 2.38 2.43 2.45 2.48 2.57 2.60 2.70
0.8 of the way from Γ to X: -0.22 -0.18 -0.16 -0.15 -0.13 -0.11 -0.08 -0.05 2.06 2.39 2.44 2.44 2.48 2.57 2.59 2.70
0.2 of the way from Y to Γ: -0.36 -0.30 -0.29 -0.25 -0.22 -0.16 -0.13 -0.08 2.25 2.38 2.49 2.56 2.62 2.66 2.74 2.76
0.4 of the way from Y to Γ: -0.35 -0.27 -0.24 -0.22 -0.19 -0.15 -0.10 -0.06 2.20 2.38 2.48 2.53 2.61 2.64 2.73 2.75
0.6 of the way from Y to Γ: -0.29 -0.24 -0.20 -0.19 -0.17 -0.14 -0.08 -0.07 2.13 2.38 2.45 2.49 2.57 2.62 2.67 2.73
0.8 of the way from Y to Γ: -0.23 -0.20 -0.18 -0.17 -0.14 -0.12 -0.09 -0.07 2.08 2.39 2.42 2.46 2.51 2.58 2.62 2.71
0.2 of the way from Γ to Z: -0.26 -0.24 -0.18 -0.16 -0.13 -0.11 -0.07 -0.04 2.07 2.38 2.44 2.47 2.51 2.56 2.62 2.70
0.4 of the way from Γ to Z: -0.29 -0.21 -0.19 -0.16 -0.15 -0.11 -0.09 -0.06 2.09 2.38 2.46 2.50 2.56 2.59 2.65 2.70
0.6 of the way from Γ to Z: -0.31 -0.25 -0.20 -0.20 -0.17 -0.13 -0.11 -0.08 2.13 2.39 2.49 2.50 2.58 2.62 2.66 2.70
0.8 of the way from Γ to Z: -0.32 -0.28 -0.26 -0.24 -0.19 -0.15 -0.12 -0.08 2.16 2.40 2.48 2.52 2.58 2.63 2.67 2.70
0.2 of the way from R to Γ: -0.38 -0.28 -0.27 -0.19 -0.16 -0.14 -0.10 -0.04 2.35 2.41 2.45 2.47 2.50 2.59 2.65 2.75
0.4 of the way from R to Γ: -0.34 -0.28 -0.24 -0.19 -0.16 -0.10 -0.08 -0.01 2.27 2.40 2.45 2.49 2.50 2.63 2.68 2.73
0.6 of the way from R to Γ: -0.30 -0.27 -0.23 -0.19 -0.16 -0.07 -0.05 0.00 2.16 2.39 2.44 2.49 2.50 2.65 2.69 2.74
0.8 of the way from R to Γ: -0.27 -0.25 -0.20 -0.17 -0.14 -0.09 -0.05 -0.02 2.08 2.39 2.43 2.46 2.49 2.60 2.63 2.69
0.2 of the way from Γ to T: -0.27 -0.24 -0.21 -0.18 -0.14 -0.09 -0.04 -0.02 2.08 2.39 2.43 2.46 2.49 2.59 2.64 2.69
0.4 of the way from Γ to T: -0.29 -0.27 -0.25 -0.17 -0.15 -0.07 -0.04 0.00 2.16 2.39 2.45 2.48 2.51 2.65 2.67 2.74
0.6 of the way from Γ to T: -0.35 -0.28 -0.25 -0.18 -0.15 -0.09 -0.07 -0.02 2.27 2.39 2.46 2.49 2.51 2.61 2.68 2.73
0.8 of the way from Γ to T: -0.39 -0.29 -0.24 -0.19 -0.16 -0.13 -0.10 -0.05 2.35 2.40 2.45 2.48 2.51 2.56 2.67 2.72
0.2 of the way from U to Γ: -0.33 -0.27 -0.26 -0.23 -0.20 -0.17 -0.10 -0.09 2.16 2.40 2.48 2.52 2.58 2.61 2.68 2.70
0.4 of the way from U to Γ: -0.31 -0.24 -0.23 -0.19 -0.17 -0.14 -0.11 -0.07 2.13 2.38 2.48 2.52 2.58 2.62 2.67 2.68
0.6 of the way from U to Γ: -0.30 -0.21 -0.19 -0.16 -0.15 -0.12 -0.09 -0.05 2.09 2.38 2.46 2.50 2.57 2.58 2.65 2.69
0.8 of the way from U to Γ: -0.26 -0.23 -0.18 -0.16 -0.13 -0.10 -0.08 -0.04 2.07 2.38 2.44 2.47 2.51 2.57 2.62 2.70
0.2 of the way from Γ to V: -0.23 -0.21 -0.19 -0.16 -0.14 -0.12 -0.08 -0.07 2.08 2.39 2.42 2.46 2.51 2.59 2.62 2.71
0.4 of the way from Γ to V: -0.28 -0.24 -0.21 -0.20 -0.17 -0.13 -0.09 -0.07 2.13 2.38 2.45 2.49 2.57 2.63 2.67 2.73
0.6 of the way from Γ to V: -0.31 -0.28 -0.25 -0.23 -0.20 -0.15 -0.10 -0.06 2.20 2.38 2.48 2.52 2.60 2.65 2.72 2.76
0.8 of the way from Γ to V: -0.34 -0.29 -0.27 -0.24 -0.21 -0.19 -0.13 -0.07 2.25 2.38 2.51 2.56 2.62 2.64 2.73 2.78
The density of states per eV and atom, smeared by 0.1 eV, against the energy in eV from the valence top. An orbital's share counts only what lies in the atoms' spheres. Energies with no states are left out. Columns: total, Se p, Br p, Br d, Lu d, Lu f, Ta s, Ta d.
-5.2: 0.02 0.01 0.01 0.00 0.00 0.00 0.00 0.00
-5.0: 0.44 0.11 0.13 0.00 0.00 0.00 0.00 0.00
-4.8: 0.53 0.13 0.15 0.00 0.00 0.00 0.00 0.00
-4.6: 0.14 0.03 0.05 0.00 0.00 0.00 0.00 0.00
-4.4: 0.31 0.00 0.13 0.00 0.00 0.00 0.04 0.01
-4.2: 0.36 0.00 0.15 0.00 0.00 0.01 0.04 0.00
-4.0: 0.36 0.00 0.15 0.00 0.00 0.02 0.04 0.01
-3.8: 1.02 0.00 0.12 0.00 0.00 0.74 0.01 0.04
-3.6: 2.14 0.00 0.21 0.00 0.00 1.66 0.00 0.07
-3.4: 1.15 0.00 0.47 0.01 0.00 0.10 0.00 0.16
-3.2: 1.33 0.00 0.59 0.01 0.00 0.01 0.01 0.20
-3.0: 1.01 0.00 0.46 0.00 0.00 0.00 0.00 0.10
-2.8: 1.17 0.00 0.54 0.00 0.01 0.00 0.00 0.09
-2.6: 1.18 0.00 0.56 0.00 0.01 0.00 0.00 0.08
-2.4: 1.14 0.00 0.56 0.00 0.01 0.00 0.00 0.06
-2.2: 0.92 0.00 0.47 0.00 0.01 0.00 0.00 0.04
-2.0: 0.80 0.00 0.42 0.00 0.01 0.00 0.00 0.02
-1.8: 1.02 0.00 0.55 0.00 0.01 0.00 0.00 0.03
-1.6: 1.15 0.00 0.63 0.00 0.01 0.00 0.00 0.03
-1.4: 1.20 0.00 0.68 0.00 0.01 0.01 0.00 0.02
-1.2: 1.38 0.00 0.81 0.00 0.01 0.01 0.00 0.02
-1.0: 1.43 0.00 0.87 0.00 0.00 0.00 0.00 0.01
-0.8: 1.55 0.00 0.96 0.00 0.01 0.00 0.00 0.01
-0.6: 1.38 0.00 0.87 0.00 0.00 0.00 0.00 0.01
-0.4: 1.41 0.00 0.91 0.00 0.00 0.00 0.00 0.01
-0.2: 1.80 0.00 1.19 0.00 0.00 0.00 0.00 0.01
0.0: 0.64 0.00 0.43 0.00 0.00 0.00 0.00 0.00
0.2: 0.02 0.00 0.01 0.00 0.00 0.00 0.00 0.00
2.0: 0.06 0.02 0.02 0.00 0.00 0.00 0.00 0.00
2.2: 0.28 0.07 0.08 0.01 0.00 0.00 0.00 0.04
2.4: 0.88 0.05 0.15 0.02 0.00 0.00 0.00 0.43
2.6: 1.28 0.04 0.22 0.03 0.00 0.00 0.00 0.66
2.8: 1.18 0.07 0.26 0.02 0.00 0.00 0.00 0.53
3.0: 0.70 0.10 0.20 0.01 0.00 0.00 0.00 0.21
3.2: 0.07 0.01 0.02 0.00 0.00 0.00 0.00 0.02
4.2: 0.03 0.00 0.00 0.00 0.00 0.00 0.00 0.01
4.4: 0.28 0.00 0.04 0.01 0.00 0.00 0.00 0.14
4.6: 0.18 0.00 0.03 0.01 0.02 0.00 0.00 0.07
4.8: 0.52 0.00 0.07 0.02 0.10 0.00 0.00 0.17
5.0: 0.47 0.00 0.07 0.02 0.08 0.00 0.00 0.16
5.2: 0.74 0.00 0.10 0.03 0.24 0.00 0.00 0.15
5.4: 0.63 0.00 0.10 0.03 0.12 0.00 0.00 0.20
5.6: 0.44 0.00 0.08 0.02 0.05 0.00 0.00 0.18
5.8: 0.04 0.00 0.01 0.00 0.00 0.00 0.00 0.01
6.2: 0.01 0.00 0.00 0.00 0.00 0.00 0.00 0.00
6.4: 0.01 0.00 0.00 0.00 0.00 0.00 0.00 0.00
6.6: 0.02 0.00 0.00 0.00 0.00 0.00 0.00 0.00
6.8: 0.13 0.00 0.01 0.01 0.03 0.00 0.00 0.00
7.0: 0.40 0.00 0.03 0.02 0.17 0.00 0.01 0.00
7.2: 0.23 0.00 0.02 0.01 0.09 0.00 0.01 0.00
7.4: 0.31 0.00 0.03 0.02 0.08 0.00 0.02 0.00
7.6: 0.25 0.00 0.02 0.02 0.02 0.00 0.02 0.00
7.8: 0.44 0.00 0.04 0.04 0.01 0.00 0.06 0.01
8.0: 0.55 0.00 0.05 0.05 0.01 0.00 0.06 0.01
8.2: 0.59 0.00 0.04 0.05 0.01 0.00 0.03 0.01
8.4: 0.77 0.00 0.06 0.07 0.01 0.00 0.03 0.01
8.6: 0.78 0.00 0.06 0.07 0.01 0.00 0.02 0.01
8.8: 0.97 0.00 0.07 0.10 0.01 0.00 0.01 0.01
9.0: 0.97 0.00 0.07 0.10 0.01 0.00 0.01 0.01
9.2: 0.91 0.00 0.07 0.10 0.01 0.00 0.01 0.01
9.4: 0.79 0.00 0.07 0.09 0.01 0.00 0.01 0.01
9.6: 0.75 0.00 0.06 0.09 0.01 0.00 0.01 0.01
9.8: 0.72 0.00 0.07 0.08 0.01 0.00 0.01 0.01
10.0: 0.79 0.00 0.07 0.10 0.01 0.00 0.01 0.01
10.2: 0.84 0.00 0.07 0.11 0.01 0.00 0.01 0.01
10.4: 0.95 0.00 0.08 0.13 0.01 0.00 0.01 0.01

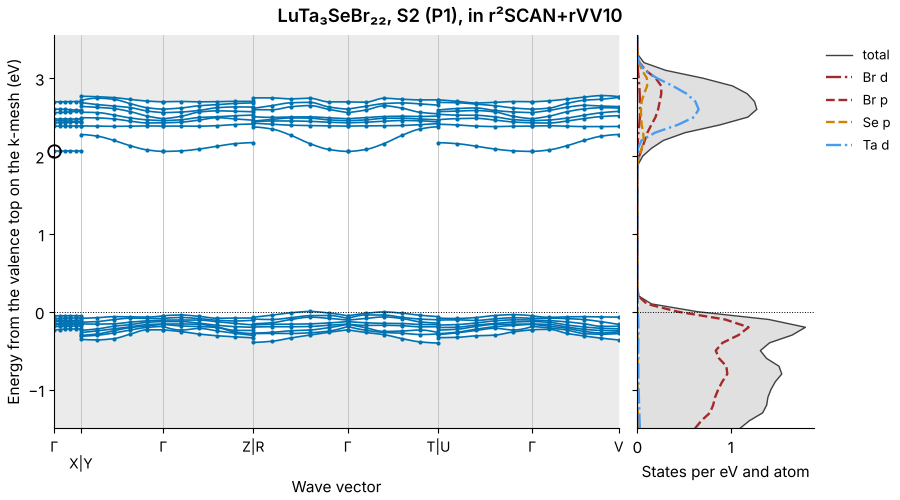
Bands and density of states of S2, in its cell of 27 atoms. The gap is 2.06 eV and indirect. The valence top lies at k = (0.25, 0.25, 0.50) in the calculated cell's axes with most weight on Br p, and the conduction bottom at Γ with most on Br p. Dots are calculated levels and lines join them in order of energy; only 16 bands round the valence top were kept, and any others lie in the grey areas. A ring marks the conduction bottom.

S208, an ordered state, has 54 atoms in the cell that was calculated.
Relaxed:
P-1; a 9.711, b 13.057, c 14.554, α 88.6, β 84.4, γ 88.8
Lu 2i 0.427 0.875 0.791
Ta 2i 0.762 0.390 0.114
Ta 2i 0.233 0.141 0.878
Ta 2i 0.240 0.628 0.392
Se 2i 0.213 0.108 0.377
Br 2i 0.695 0.544 0.657
Br 2i 0.990 0.306 0.625
Br 2i 0.606 0.259 0.540
Br 2i 0.162 0.556 0.547
Br 2i 0.522 0.456 0.120
Br 2i 0.843 0.528 0.202
Br 2i 0.684 0.790 0.278
Br 2i 0.004 0.798 0.132
Br 2i 0.320 0.283 0.957
Br 2i 0.175 0.041 0.022
Br 2i 0.829 0.028 0.212
Br 2i 0.512 0.949 0.124
Br 2i 0.021 0.711 0.882
Br 2i 0.337 0.779 0.958
Br 2i 0.176 0.541 0.041
Br 2i 0.680 0.296 0.279
Br 2i 0.676 0.305 0.765
Br 2i 0.828 0.045 0.695
Br 2i 0.825 0.946 0.465
Br 2i 0.501 0.947 0.619
Br 2i 0.002 0.802 0.629
Br 2i 0.686 0.796 0.795
Lu has 6 Br at 2.69–2.77 Å; Ta has 5 or 6 Br at 2.41–2.74 Å; Se has 3 Br at 2.34–2.38 Å.
By those neighbours, no two Lu share an anion; no two Ta share an anion; no two Se share an anion. All the bonds between cations and anions together form isolated groups.
Volume 33.99 Å³/atom. Energy +23.4 meV/atom above DFT's lowest, where the learned potential had +19.5 above its own lowest of these.
On the final k-mesh, 3×2×2, the largest force is 0.029 eV/Å.
The gap is 2.02 eV, and the smallest direct one 2.04 eV.
The valence top lies at k = (0.000, 0.500, 0.000) in the calculated cell's axes, and is 98% Br p. Its inverse masses along x, y and z are 0.18, 0.25 and 0.54 per electron mass.
The conduction bottom lies at k = (0.333, 0.500, 0.500) in the calculated cell's axes, and is 48% Br p, 37% Se p, 6% Ta d and 4% Se s. Its inverse masses along x, y and z are 0.06, 0.15 and 0.18 per electron mass.
The relaxation and the bands in r²SCAN+rVV10 took 18053 s on 16 CPU cores (Intel(R) Xeon(R) Processor).
In our DFT code, on that code's own k-mesh, r²SCAN without rVV10 gives a gap of 2.05 eV and the hybrid with 22.9% exact exchange 3.49 eV. That share is 1/ε∞, with ε∞ = 4.37 from r²SCAN's linear response for S1, since this one's own ε∞ wasn't calculated. Adding the shift gives 3.45 eV.

S3, an ordered state, has 54 atoms in the cell that was calculated.
Its relaxation, from the learned potential's structure, with the volume in Å³/atom, the pressure in GPa, the largest force in eV/Å and the energy in meV/atom above the last step's:
30.562 +0.93 0.289 +2.23
31.178 +0.64 0.285 +1.32
31.394 +0.02 0.036 0.00
Relaxed:
P1; a 6.587, b 13.673, c 19.596, α 103.1, β 96.2, γ 95.5
Lu 0.668 0.413 0.217
Lu 0.565 0.869 0.171
Ta 0.291 0.313 0.613
Ta 0.389 0.512 0.812
Ta 0.768 0.606 0.410
Ta 0.393 0.857 0.658
Ta 0.486 0.056 0.857
Ta 0.661 0.062 0.364
Se 0.112 0.306 0.108
Se 0.010 0.762 0.060
Br 0.584 0.494 0.919
Br 0.876 0.422 0.347
Br 0.602 0.412 0.592
Br 0.593 0.875 0.789
Br 0.089 0.781 0.700
Br 0.564 0.597 0.280
Br 0.120 0.602 0.015
Br 0.002 0.495 0.173
Br 0.518 0.696 0.619
Br 0.070 0.678 0.366
Br 0.694 0.588 0.770
Br 0.447 0.412 0.087
Br 0.091 0.329 0.506
Br 0.453 0.507 0.429
Br 0.224 0.146 0.063
Br 0.962 0.593 0.519
Br 0.267 0.673 0.851
Br 0.324 0.312 0.243
Br 0.075 0.414 0.833
Br 0.188 0.494 0.681
Br 0.791 0.227 0.154
Br 0.537 0.222 0.405
Br 0.681 0.039 0.964
Br 0.772 0.879 0.300
Br 0.707 0.955 0.638
Br 0.492 0.331 0.744
Br 0.990 0.237 0.657
Br 0.461 0.053 0.233
Br 0.928 0.317 0.998
Br 0.824 0.772 0.951
Br 0.416 0.153 0.573
Br 0.965 0.135 0.321
Br 0.790 0.133 0.814
Br 0.344 0.870 0.041
Br 0.198 0.874 0.550
Br 0.346 0.961 0.381
Br 0.222 0.766 0.195
Br 0.854 0.048 0.473
Br 0.363 0.217 0.897
Br 0.897 0.953 0.126
Br 0.172 0.958 0.877
Br 0.289 0.038 0.726
Br 0.687 0.684 0.106
Br 0.647 0.767 0.452
Lu has 6 Br at 2.69–2.80 Å; Ta has 6 Br at 2.41–2.74 Å; Se has 6 Br at 2.38–2.84 Å.
By those neighbours, no two Lu share an anion; the Ta polyhedra share edges with one another and form isolated groups; no two Se share an anion. All the bonds between cations and anions together form isolated groups and chains.

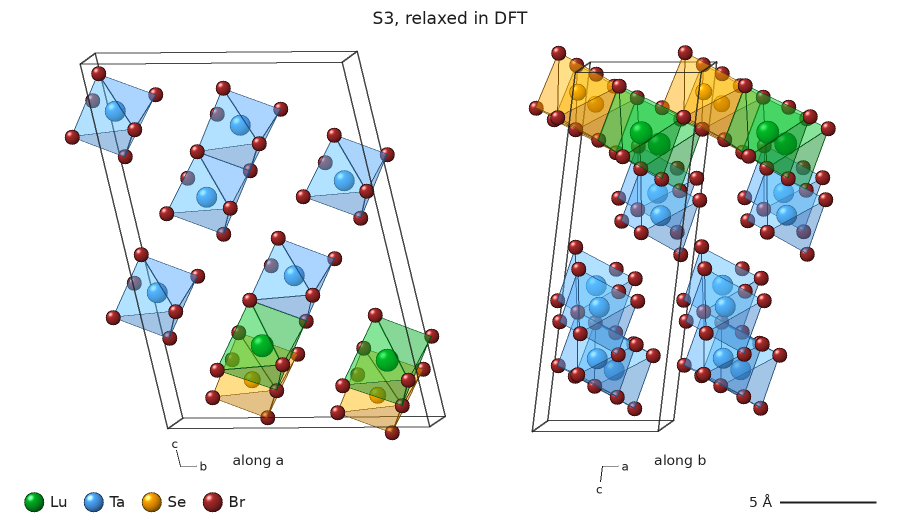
S3, relaxed in DFT, seen along a (left) and along b (right), with its conventional cell outlined. Polyhedra are drawn round Lu, Ta and Se.

Volume 31.39 Å³/atom. Energy +1.3 meV/atom above DFT's lowest, where the learned potential had +1.3 above its own lowest of these.
On the final k-mesh, 4×2×2, the largest force is 0.036 eV/Å.
The gap is 2.07 eV, and the smallest direct one 2.08 eV.
The valence top lies at k = (0.500, 0.500, 0.500) in the calculated cell's axes, and is 99% Br p. Its inverse masses along x, y and z are 0.25, 0.22 and 0.01 per electron mass.
The conduction bottom lies at k = (0.000, 0.000, 0.500) in the calculated cell's axes, and is 46% Br p and 45% Se p. Its inverse masses along x, y and z are 0.41, 0.15 and 0.03 per electron mass.
The relaxation and the bands in r²SCAN+rVV10 took 7414 s on 16 CPU cores (AMD EPYC).
In our DFT code, on that code's own k-mesh, r²SCAN without rVV10 gives a gap of 2.09 eV and the hybrid with 22.9% exact exchange 3.44 eV. That share is 1/ε∞, with ε∞ = 4.37 from r²SCAN's linear response for S1, since this one's own ε∞ wasn't calculated. Adding the shift gives 3.42 eV.
The density of states per eV and atom, smeared by 0.1 eV, against the energy in eV from the valence top. An orbital's share counts only what lies in the atoms' spheres. Energies with no states are left out. Columns: total, Se p, Br p, Lu d, Lu f, Ta s, Ta d.
-5.2: 0.02 0.00 0.01 0.00 0.00 0.00 0.00
-5.0: 0.42 0.10 0.12 0.00 0.00 0.00 0.00
-4.8: 0.58 0.15 0.17 0.00 0.00 0.00 0.00
-4.6: 0.10 0.02 0.03 0.00 0.00 0.00 0.00
-4.4: 0.25 0.00 0.10 0.00 0.00 0.03 0.00
-4.2: 0.34 0.00 0.14 0.00 0.00 0.04 0.00
-4.0: 0.42 0.00 0.17 0.00 0.01 0.05 0.00
-3.8: 0.67 0.00 0.09 0.00 0.47 0.01 0.02
-3.6: 2.34 0.00 0.20 0.00 1.87 0.00 0.07
-3.4: 1.10 0.00 0.40 0.00 0.19 0.00 0.13
-3.2: 1.38 0.00 0.61 0.00 0.01 0.01 0.21
-3.0: 1.07 0.00 0.48 0.00 0.00 0.00 0.13
-2.8: 1.16 0.00 0.54 0.01 0.00 0.00 0.09
-2.6: 1.20 0.00 0.57 0.01 0.00 0.00 0.08
-2.4: 1.10 0.00 0.54 0.01 0.00 0.00 0.06
-2.2: 0.98 0.00 0.49 0.01 0.00 0.00 0.04
-2.0: 0.83 0.00 0.43 0.02 0.00 0.00 0.03
-1.8: 0.94 0.00 0.50 0.01 0.00 0.00 0.03
-1.6: 1.11 0.00 0.62 0.01 0.00 0.00 0.03
-1.4: 1.21 0.00 0.69 0.01 0.00 0.00 0.02
-1.2: 1.34 0.00 0.78 0.01 0.01 0.00 0.02
-1.0: 1.45 0.00 0.87 0.01 0.00 0.00 0.01
-0.8: 1.52 0.00 0.94 0.01 0.00 0.00 0.01
-0.6: 1.45 0.00 0.91 0.00 0.00 0.00 0.01
-0.4: 1.46 0.00 0.94 0.00 0.00 0.00 0.01
-0.2: 1.72 0.00 1.13 0.00 0.00 0.00 0.01
0.0: 0.86 0.00 0.58 0.00 0.00 0.00 0.00
0.2: 0.03 0.00 0.02 0.00 0.00 0.00 0.00
2.0: 0.06 0.02 0.02 0.00 0.00 0.00 0.00
2.2: 0.27 0.08 0.08 0.00 0.00 0.00 0.02
2.4: 0.66 0.03 0.11 0.00 0.00 0.00 0.33
2.6: 1.24 0.03 0.21 0.00 0.00 0.00 0.65
2.8: 1.36 0.09 0.29 0.00 0.00 0.00 0.60
3.0: 0.78 0.09 0.20 0.00 0.00 0.00 0.26
3.2: 0.07 0.01 0.02 0.00 0.00 0.00 0.02
4.2: 0.01 0.00 0.00 0.00 0.00 0.00 0.00
4.4: 0.19 0.00 0.03 0.00 0.00 0.00 0.09
4.6: 0.21 0.00 0.03 0.01 0.00 0.00 0.10
4.8: 0.54 0.00 0.07 0.10 0.00 0.00 0.18
5.0: 0.45 0.00 0.07 0.09 0.00 0.00 0.15
5.2: 0.73 0.00 0.10 0.21 0.00 0.00 0.17
5.4: 0.61 0.00 0.09 0.15 0.00 0.00 0.17
5.6: 0.50 0.00 0.10 0.05 0.00 0.00 0.20
5.8: 0.09 0.00 0.02 0.01 0.00 0.00 0.03
6.2: 0.01 0.00 0.00 0.00 0.00 0.00 0.00
6.4: 0.01 0.00 0.00 0.00 0.00 0.00 0.00
6.6: 0.02 0.00 0.00 0.00 0.00 0.00 0.00
6.8: 0.08 0.00 0.01 0.02 0.00 0.00 0.00
7.0: 0.39 0.00 0.03 0.17 0.00 0.00 0.00
7.2: 0.32 0.00 0.03 0.11 0.00 0.01 0.00
7.4: 0.26 0.00 0.02 0.06 0.00 0.02 0.00
7.6: 0.29 0.00 0.03 0.02 0.00 0.03 0.00
7.8: 0.36 0.00 0.03 0.01 0.00 0.05 0.00
8.0: 0.45 0.00 0.04 0.01 0.00 0.05 0.01

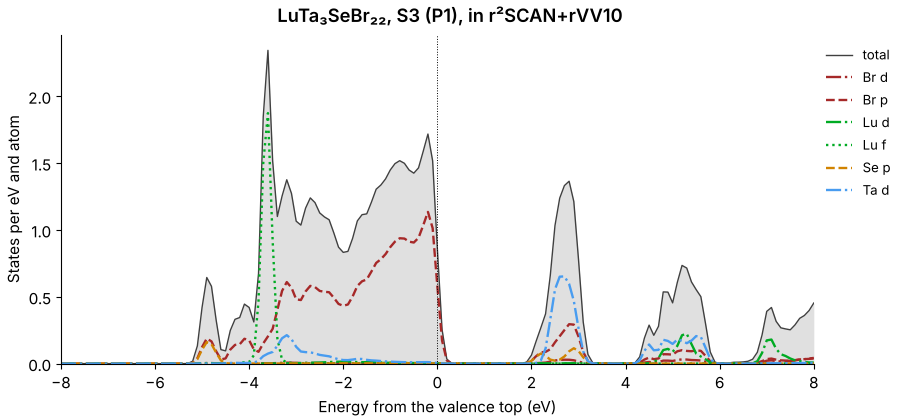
Density of states of S3, smeared by 0.1 eV. The gap on the k-mesh is 2.07 eV. The valence top has most weight on Br p, and the conduction bottom on Br p. No bands along a path were calculated for this cell of 54 atoms.

S306, an ordered state, has 54 atoms in the cell that was calculated.
Relaxed:
P1; a 7.041, b 16.534, c 16.630, α 76.8, β 79.8, γ 78.3
Lu 0.649 0.994 0.023
Lu 0.145 0.998 0.027
Ta 0.826 0.656 0.278
Ta 0.264 0.333 0.732
Ta 0.596 0.349 0.075
Ta 0.807 0.988 0.623
Ta 0.183 0.021 0.398
Ta 0.471 0.668 0.875
Se 0.338 0.583 0.628
Se 0.985 0.418 0.365
Br 0.257 0.141 0.447
Br 0.186 0.937 0.556
Br 0.053 0.755 0.238
Br 0.726 0.722 0.922
Br 0.931 0.270 0.098
Br 0.476 0.206 0.796
Br 0.153 0.376 0.868
Br 0.890 0.897 0.752
Br 0.463 0.250 0.193
Br 0.408 0.799 0.775
Br 0.523 0.967 0.360
Br 0.688 0.691 0.146
Br 0.959 0.587 0.416
Br 0.384 0.299 0.591
Br 0.265 0.426 0.054
Br 0.709 0.548 0.845
Br 0.804 0.074 0.465
Br 0.926 0.108 0.648
Br 0.469 0.044 0.662
Br 0.066 0.899 0.375
Br 0.219 0.612 0.822
Br 0.617 0.530 0.319
Br 0.055 0.475 0.661
Br 0.690 0.475 0.095
Br 0.277 0.659 0.010
Br 0.648 0.316 0.939
Br 0.972 0.270 0.744
Br 0.098 0.107 0.267
Br 0.728 0.871 0.570
Br 0.560 0.744 0.350
Br 0.457 0.958 0.908
Br 0.900 0.091 0.915
Br 0.968 0.868 0.012
Br 0.341 0.127 0.028
Br 0.392 0.907 0.140
Br 0.825 0.027 0.145
Br 0.848 0.350 0.496
Br 0.092 0.543 0.217
Br 0.320 0.370 0.375
Br 0.609 0.653 0.618
Br 0.542 0.422 0.708
Br 0.436 0.547 0.496
Br 0.098 0.705 0.591
Br 0.937 0.327 0.282
Lu has 6 Br at 2.75–2.78 Å; Ta has 5 or 6 Br at 2.40–2.75 Å; Se has 3 Br at 2.35–2.39 Å.
By those neighbours, the Lu polyhedra share faces with one another and form chains; the Ta polyhedra share edges with one another and form isolated groups; no two Se share an anion. All the bonds between cations and anions together form isolated groups and chains.
Volume 33.85 Å³/atom. Energy +25.9 meV/atom above DFT's lowest, where the learned potential had +21.8 above its own lowest of these.
On the final k-mesh, 4×2×2, the largest force is 0.035 eV/Å.
The gap is 2.13 eV, and the smallest direct one 2.15 eV.
The valence top lies at k = (0.000, 0.000, 0.000) in the calculated cell's axes, and is 98% Br p. Its inverse masses along x, y and z are -0.02, 0.07 and 0.05 per electron mass.
The conduction bottom lies at k = (0.500, 0.500, 0.500) in the calculated cell's axes, and is 38% Br p, 29% Ta d, 25% Se p and 3% Br d. Its inverse masses along x, y and z are 0.02, 0.07 and 0.07 per electron mass.
The relaxation and the bands in r²SCAN+rVV10 took 10321 s on 16 CPU cores (AMD EPYC).
In our DFT code, on that code's own k-mesh, r²SCAN without rVV10 gives a gap of 2.15 eV and the hybrid with 22.9% exact exchange 3.59 eV. That share is 1/ε∞, with ε∞ = 4.37 from r²SCAN's linear response for S1, since this one's own ε∞ wasn't calculated. Adding the shift gives 3.57 eV.

S4, an ordered state, has 54 atoms in the cell that was calculated.
Its relaxation, from the learned potential's structure, with the volume in Å³/atom, the pressure in GPa, the largest force in eV/Å and the energy in meV/atom above the last step's:
30.683 +0.93 0.306 +2.21
31.301 +0.64 0.301 +1.30
31.526 +0.02 0.040 0.00
Relaxed:
P1; a 6.587, b 14.742, c 18.141, α 100.5, β 93.2, γ 99.3
Lu 0.640 0.437 0.240
Lu 0.599 0.848 0.148
Ta 0.323 0.290 0.591
Ta 0.419 0.488 0.790
Ta 0.743 0.630 0.433
Ta 0.368 0.881 0.681
Ta 0.458 0.081 0.879
Ta 0.698 0.038 0.342
Se 0.084 0.328 0.130
Se 0.043 0.739 0.038
Br 0.600 0.482 0.908
Br 0.830 0.455 0.380
Br 0.651 0.376 0.561
Br 0.552 0.910 0.822
Br 0.051 0.815 0.733
Br 0.551 0.610 0.292
Br 0.871 0.738 0.918
Br 0.991 0.507 0.185
Br 0.480 0.731 0.652
Br 0.057 0.690 0.377
Br 0.736 0.554 0.737
Br 0.434 0.422 0.098
Br 0.139 0.296 0.473
Br 0.412 0.544 0.461
Br 0.174 0.176 0.096
Br 0.924 0.625 0.552
Br 0.311 0.639 0.820
Br 0.284 0.345 0.276
Br 0.090 0.402 0.821
Br 0.234 0.461 0.649
Br 0.748 0.263 0.187
Br 0.592 0.190 0.373
Br 0.639 0.075 0.997
Br 0.789 0.866 0.288
Br 0.695 0.968 0.650
Br 0.509 0.318 0.732
Br 0.008 0.225 0.645
Br 0.506 0.020 0.200
Br 0.916 0.329 0.010
Br 0.946 0.920 0.091
Br 0.431 0.140 0.561
Br 0.014 0.099 0.288
Br 0.774 0.147 0.826
Br 0.391 0.831 0.006
Br 0.186 0.885 0.562
Br 0.368 0.950 0.370
Br 0.135 0.589 0.004
Br 0.876 0.037 0.462
Br 0.350 0.231 0.909
Br 0.242 0.757 0.184
Br 0.130 0.995 0.909
Br 0.275 0.051 0.738
Br 0.707 0.673 0.097
Br 0.641 0.781 0.465
Lu has 6 Br at 2.69–2.80 Å; Ta has 6 Br at 2.41–2.74 Å; Se has 5 or 6 Br at 2.37–2.84 Å (uncounted ones from 2.86).
By those neighbours, no two Lu share an anion; the Ta polyhedra share edges with one another and form isolated groups; no two Se share an anion. All the bonds between cations and anions together form isolated groups and chains.

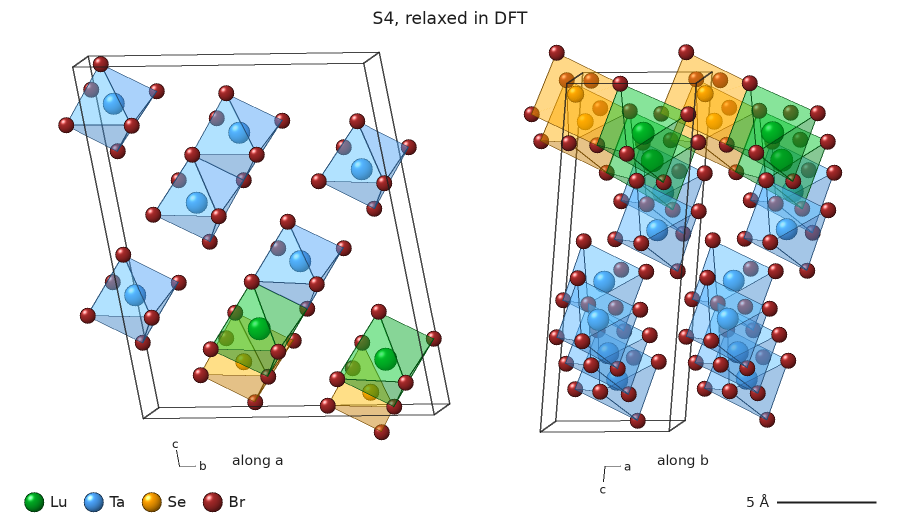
S4, relaxed in DFT, seen along a (left) and along b (right), with its conventional cell outlined. Polyhedra are drawn round Lu, Ta and Se.

Volume 31.53 Å³/atom. Energy +2.7 meV/atom above DFT's lowest, where the learned potential had +2.1 above its own lowest of these.
On the final k-mesh, 4×2×2, the largest force is 0.034 eV/Å.
The gap is 2.07 eV, and direct to within 0.005 eV.
The valence top lies at k = (0.500, 0.500, 0.500) in the calculated cell's axes, and is 99% Br p. Its inverse masses along x, y and z are 0.55, 0.41 and 0.14 per electron mass.
The conduction bottom lies at k = (0.000, 0.000, 0.500) in the calculated cell's axes, and is 46% Br p and 45% Se p. Its inverse masses along x, y and z are 0.35, 0.04 and 0.01 per electron mass.
The relaxation and the bands in r²SCAN+rVV10 took 7722 s on 16 CPU cores (AMD EPYC).
In our DFT code, on that code's own k-mesh, r²SCAN without rVV10 gives a gap of 2.09 eV and the hybrid with 22.9% exact exchange 3.46 eV. That share is 1/ε∞, with ε∞ = 4.37 from r²SCAN's linear response for S1, since this one's own ε∞ wasn't calculated. Adding the shift gives 3.45 eV.
The density of states per eV and atom, smeared by 0.1 eV, against the energy in eV from the valence top. An orbital's share counts only what lies in the atoms' spheres. Energies with no states are left out. Columns: total, Se p, Br p, Lu d, Lu f, Ta s, Ta d.
-5.2: 0.04 0.01 0.01 0.00 0.00 0.00 0.00
-5.0: 0.51 0.13 0.15 0.00 0.00 0.00 0.00
-4.8: 0.50 0.13 0.14 0.00 0.00 0.00 0.00
-4.6: 0.09 0.02 0.03 0.00 0.00 0.00 0.00
-4.4: 0.29 0.00 0.12 0.00 0.00 0.03 0.01
-4.2: 0.38 0.00 0.16 0.00 0.01 0.04 0.00
-4.0: 0.38 0.00 0.16 0.00 0.01 0.04 0.00
-3.8: 0.95 0.00 0.10 0.00 0.73 0.01 0.03
-3.6: 2.17 0.00 0.21 0.00 1.68 0.00 0.08
-3.4: 1.13 0.00 0.45 0.00 0.10 0.00 0.15
-3.2: 1.38 0.00 0.61 0.00 0.01 0.01 0.21
-3.0: 1.04 0.00 0.47 0.00 0.00 0.00 0.11
-2.8: 1.19 0.00 0.55 0.01 0.00 0.00 0.09
-2.6: 1.17 0.00 0.56 0.01 0.00 0.00 0.07
-2.4: 1.08 0.00 0.53 0.01 0.00 0.00 0.06
-2.2: 0.90 0.00 0.46 0.01 0.00 0.00 0.04
-2.0: 0.84 0.00 0.44 0.02 0.00 0.00 0.03
-1.8: 0.97 0.00 0.52 0.01 0.00 0.00 0.03
-1.6: 1.14 0.00 0.63 0.01 0.00 0.00 0.03
-1.4: 1.21 0.00 0.69 0.01 0.01 0.00 0.02
-1.2: 1.37 0.00 0.80 0.01 0.01 0.00 0.02
-1.0: 1.51 0.00 0.91 0.01 0.00 0.00 0.01
-0.8: 1.56 0.00 0.97 0.01 0.00 0.00 0.01
-0.6: 1.41 0.00 0.89 0.00 0.00 0.00 0.01
-0.4: 1.44 0.00 0.93 0.00 0.00 0.00 0.01
-0.2: 1.66 0.00 1.10 0.00 0.00 0.00 0.01
0.0: 0.70 0.00 0.47 0.00 0.00 0.00 0.00
0.2: 0.02 0.00 0.02 0.00 0.00 0.00 0.00
2.0: 0.07 0.02 0.02 0.00 0.00 0.00 0.00
2.2: 0.31 0.08 0.09 0.00 0.00 0.00 0.04
2.4: 0.77 0.03 0.12 0.00 0.00 0.00 0.40
2.6: 1.33 0.04 0.23 0.00 0.00 0.00 0.68
2.8: 1.34 0.10 0.30 0.00 0.00 0.00 0.57
3.0: 0.59 0.08 0.16 0.00 0.00 0.00 0.19
3.2: 0.04 0.01 0.01 0.00 0.00 0.00 0.01
4.2: 0.01 0.00 0.00 0.00 0.00 0.00 0.01
4.4: 0.25 0.00 0.04 0.00 0.00 0.00 0.12
4.6: 0.21 0.00 0.03 0.01 0.00 0.00 0.09
4.8: 0.55 0.00 0.07 0.11 0.00 0.00 0.18
5.0: 0.47 0.00 0.07 0.09 0.00 0.00 0.15
5.2: 0.76 0.00 0.10 0.23 0.00 0.00 0.17
5.4: 0.58 0.00 0.09 0.12 0.00 0.00 0.18
5.6: 0.45 0.00 0.09 0.05 0.00 0.00 0.18
5.8: 0.05 0.00 0.01 0.01 0.00 0.00 0.02
6.2: 0.01 0.00 0.00 0.00 0.00 0.00 0.00
6.4: 0.01 0.00 0.00 0.00 0.00 0.00 0.00
6.6: 0.02 0.00 0.00 0.00 0.00 0.00 0.00
6.8: 0.12 0.00 0.01 0.03 0.00 0.00 0.00
7.0: 0.44 0.00 0.04 0.19 0.00 0.01 0.00
7.2: 0.30 0.00 0.03 0.09 0.00 0.01 0.00
7.4: 0.26 0.00 0.02 0.06 0.00 0.02 0.00
7.6: 0.32 0.00 0.03 0.02 0.00 0.04 0.00
7.8: 0.33 0.00 0.03 0.01 0.00 0.04 0.00
8.0: 0.43 0.00 0.04 0.01 0.00 0.04 0.01

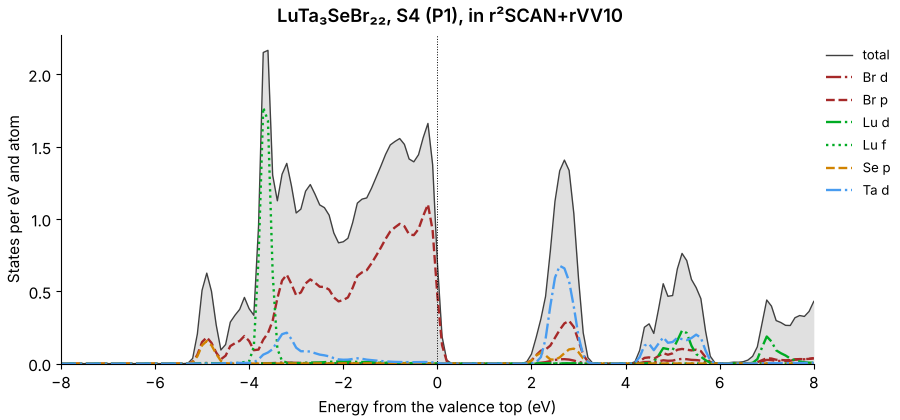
Density of states of S4, smeared by 0.1 eV. The gap on the k-mesh is 2.07 eV. The valence top has most weight on Br p, and the conduction bottom on Br p. No bands along a path were calculated for this cell of 54 atoms.

S5, an ordered state, has 54 atoms in the cell that was calculated.
Its relaxation, from the learned potential's structure, with the volume in Å³/atom, the pressure in GPa, the largest force in eV/Å and the energy in meV/atom above the last step's:
30.712 +0.92 0.296 +2.32
31.330 +0.63 0.293 +1.34
31.587 +0.03 0.047 +0.02
31.620 +0.01 0.007 0.00
Relaxed:
Pc; a 17.727, b 7.607, c 12.664, α 90.0, β 90.4, γ 90.0
Lu 2a 0.821 0.601 0.999
Ta 2a 0.381 0.612 0.645
Ta 2a 0.182 0.891 0.588
Ta 2a 0.630 0.113 0.455
Se 2a 0.934 0.647 0.273
Br 2a 0.063 0.865 0.678
Br 2a 0.882 0.866 0.131
Br 2a 0.409 0.854 0.769
Br 2a 0.238 0.635 0.719
Br 2a 0.328 0.597 0.015
Br 2a 0.603 0.357 0.331
Br 2a 0.054 0.625 0.192
Br 2a 0.873 0.373 0.144
Br 2a 0.410 0.385 0.772
Br 2a 0.686 0.091 0.085
Br 2a 0.154 0.353 0.965
Br 2a 0.234 0.100 0.719
Br 2a 0.785 0.644 0.358
Br 2a 0.500 0.362 0.055
Br 2a 0.597 0.885 0.330
Br 2a 0.966 0.125 0.894
Br 2a 0.511 0.866 0.045
Br 2a 0.325 0.132 0.015
Br 2a 0.682 0.627 0.087
Br 2a 0.152 0.882 0.961
Br 2a 0.771 0.873 0.874
Br 2a 0.964 0.610 0.906
Lu has 6 Br at 2.66–2.82 Å; Ta has 6 Br at 2.41–2.75 Å; Se has 6 Br at 2.38–2.85 Å.
By those neighbours, no two Lu share an anion; the Ta polyhedra share edges with one another and form isolated groups; no two Se share an anion. All the bonds between cations and anions together form isolated groups and chains.

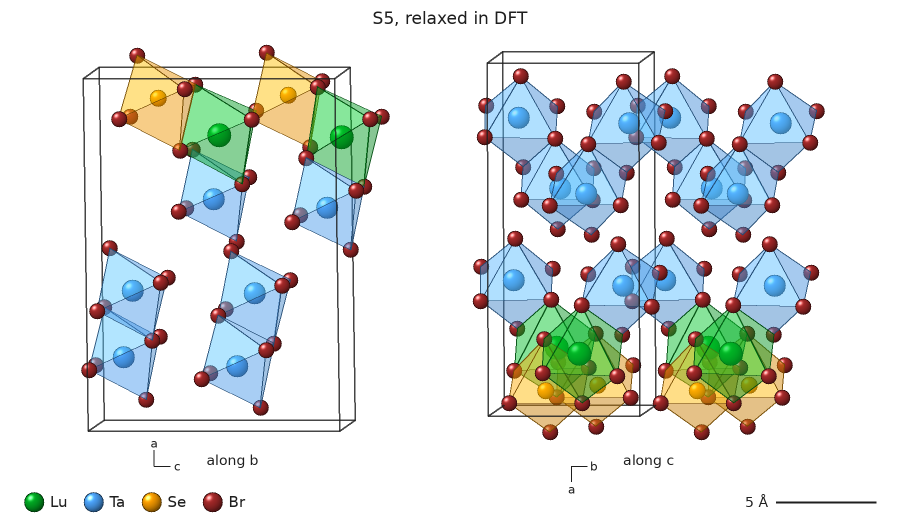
S5, relaxed in DFT, seen along b (left) and along c (right), with its conventional cell outlined. Polyhedra are drawn round Lu, Ta and Se.

Volume 31.62 Å³/atom. Energy +3.3 meV/atom above DFT's lowest, where the learned potential had +2.3 above its own lowest of these.
On the final k-mesh, 3×2×2, the largest force is 0.029 eV/Å.
The gap is 2.05 eV, and direct to within 0.005 eV.
The valence top lies at k = (0.000, 0.000, 0.500) in the calculated cell's axes, and is 99% Br p. Its inverse masses along x, y and z are 0.01, 0.50 and 0.28 per electron mass.
The conduction bottom lies at k = (0.000, 0.000, 0.000) in the calculated cell's axes, and is 45% Br p, 44% Se p and 5% Ta d. Its inverse masses along x, y and z are 0.02, 0.44 and -0.01 per electron mass.
The relaxation and the bands in r²SCAN+rVV10 took 7427 s on 16 CPU cores (AMD EPYC).
In our DFT code, on that code's own k-mesh, r²SCAN without rVV10 gives a gap of 2.06 eV and the hybrid with 22.9% exact exchange 3.45 eV. That share is 1/ε∞, with ε∞ = 4.37 from r²SCAN's linear response for S1, since this one's own ε∞ wasn't calculated. Adding the shift gives 3.43 eV.
The density of states per eV and atom, smeared by 0.1 eV, against the energy in eV from the valence top. An orbital's share counts only what lies in the atoms' spheres. Energies with no states are left out. Columns: total, Se p, Br p, Lu d, Lu f, Ta s, Ta d.
-5.2: 0.08 0.02 0.02 0.00 0.00 0.00 0.00
-5.0: 0.56 0.14 0.16 0.00 0.00 0.00 0.00
-4.8: 0.42 0.11 0.12 0.00 0.00 0.00 0.00
-4.6: 0.06 0.01 0.02 0.00 0.00 0.00 0.00
-4.4: 0.25 0.00 0.11 0.00 0.00 0.03 0.00
-4.2: 0.39 0.00 0.16 0.00 0.01 0.04 0.00
-4.0: 0.40 0.00 0.17 0.00 0.01 0.04 0.01
-3.8: 0.90 0.00 0.08 0.00 0.72 0.01 0.02
-3.6: 2.21 0.00 0.23 0.00 1.69 0.00 0.08
-3.4: 1.10 0.00 0.44 0.00 0.11 0.00 0.16
-3.2: 1.34 0.00 0.59 0.00 0.01 0.00 0.21
-3.0: 1.12 0.00 0.50 0.00 0.00 0.00 0.12
-2.8: 1.21 0.00 0.56 0.01 0.00 0.00 0.08
-2.6: 1.16 0.00 0.55 0.01 0.00 0.00 0.07
-2.4: 0.98 0.00 0.48 0.01 0.00 0.00 0.05
-2.2: 0.97 0.00 0.49 0.01 0.00 0.00 0.04
-2.0: 0.94 0.00 0.49 0.02 0.00 0.00 0.03
-1.8: 1.01 0.00 0.55 0.01 0.00 0.00 0.03
-1.6: 1.13 0.00 0.63 0.01 0.00 0.00 0.03
-1.4: 1.18 0.00 0.67 0.01 0.01 0.00 0.02
-1.2: 1.39 0.00 0.82 0.01 0.01 0.00 0.02
-1.0: 1.50 0.00 0.91 0.01 0.00 0.00 0.01
-0.8: 1.56 0.00 0.97 0.00 0.00 0.00 0.01
-0.6: 1.42 0.00 0.89 0.00 0.00 0.00 0.01
-0.4: 1.36 0.00 0.88 0.00 0.00 0.00 0.01
-0.2: 1.55 0.00 1.03 0.00 0.00 0.00 0.01
0.0: 0.79 0.00 0.53 0.00 0.00 0.00 0.00
0.2: 0.03 0.00 0.02 0.00 0.00 0.00 0.00
2.0: 0.14 0.04 0.04 0.00 0.00 0.00 0.00
2.2: 0.27 0.07 0.08 0.00 0.00 0.00 0.04
2.4: 0.73 0.02 0.11 0.00 0.00 0.00 0.39
2.6: 1.32 0.04 0.23 0.00 0.00 0.00 0.67
2.8: 1.34 0.11 0.31 0.00 0.00 0.00 0.55
3.0: 0.62 0.07 0.16 0.00 0.00 0.00 0.22
3.2: 0.02 0.00 0.01 0.00 0.00 0.00 0.01
4.2: 0.03 0.00 0.00 0.00 0.00 0.00 0.02
4.4: 0.24 0.00 0.04 0.00 0.00 0.00 0.12
4.6: 0.17 0.00 0.03 0.01 0.00 0.00 0.08
4.8: 0.51 0.00 0.07 0.07 0.00 0.00 0.19
5.0: 0.67 0.00 0.09 0.17 0.00 0.00 0.18
5.2: 0.67 0.00 0.09 0.20 0.00 0.00 0.14
5.4: 0.59 0.00 0.10 0.10 0.00 0.00 0.20
5.6: 0.39 0.00 0.07 0.06 0.00 0.00 0.14
5.8: 0.07 0.00 0.01 0.01 0.00 0.00 0.03
6.2: 0.01 0.00 0.00 0.00 0.00 0.00 0.00
6.4: 0.01 0.00 0.00 0.00 0.00 0.00 0.00
6.6: 0.03 0.00 0.00 0.00 0.00 0.00 0.00
6.8: 0.19 0.00 0.01 0.07 0.00 0.00 0.00
7.0: 0.44 0.00 0.04 0.18 0.00 0.01 0.00
7.2: 0.23 0.00 0.02 0.07 0.00 0.01 0.00
7.4: 0.25 0.00 0.02 0.05 0.00 0.02 0.00
7.6: 0.31 0.00 0.03 0.02 0.00 0.03 0.00
7.8: 0.31 0.00 0.03 0.01 0.00 0.04 0.00

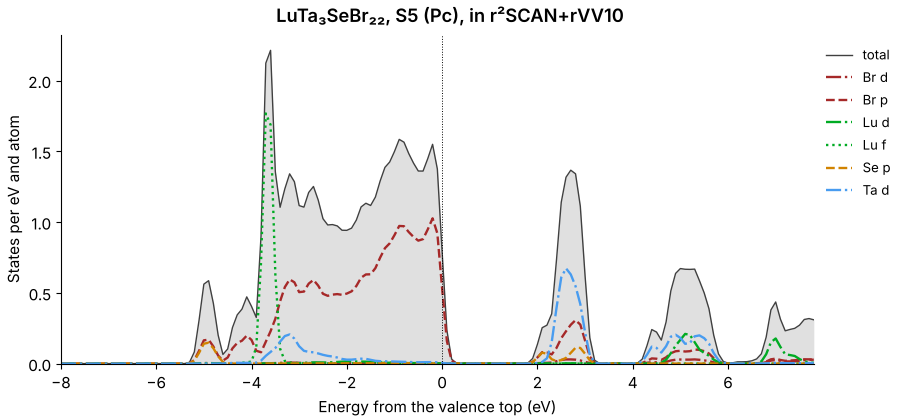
Density of states of S5, smeared by 0.1 eV. The gap on the k-mesh is 2.05 eV. The valence top has most weight on Br p, and the conduction bottom on Br p. No bands along a path were calculated for this cell of 54 atoms.

S6, an ordered state, has 27 atoms in the cell that was calculated.
Its relaxation, from the learned potential's structure, with the volume in Å³/atom, the pressure in GPa, the largest force in eV/Å and the energy in meV/atom above the last step's:
30.676 +0.96 0.290 +2.45
31.294 +0.67 0.286 +1.37
31.606 +0.03 0.033 0.00
Relaxed:
P1; a 6.579, b 6.617, c 20.061, α 89.0, β 83.6, γ 79.5
Lu 0.616 0.411 0.812
Ta 0.341 0.968 0.370
Ta 0.439 0.767 0.172
Ta 0.715 0.222 0.619
Se 0.061 0.513 0.922
Br 0.612 0.918 0.076
Br 0.797 0.532 0.693
Br 0.678 0.739 0.381
Br 0.520 0.069 0.249
Br 0.015 0.175 0.337
Br 0.535 0.099 0.738
Br 0.902 0.368 0.020
Br 0.977 0.192 0.844
Br 0.443 0.257 0.420
Br 0.040 0.021 0.653
Br 0.765 0.561 0.204
Br 0.422 0.272 0.931
Br 0.166 0.818 0.466
Br 0.375 0.449 0.611
Br 0.143 0.796 0.978
Br 0.885 0.368 0.521
Br 0.339 0.477 0.121
Br 0.246 0.653 0.799
Br 0.101 0.995 0.160
Br 0.259 0.667 0.292
Br 0.712 0.726 0.887
Br 0.617 0.934 0.566
Lu has 6 Br at 2.69–2.80 Å; Ta has 6 Br at 2.41–2.73 Å; Se has 6 Br at 2.38–2.84 Å.
By those neighbours, no two Lu share an anion; the Ta polyhedra share edges with one another and form isolated groups; no two Se share an anion. All the bonds between cations and anions together form isolated groups and chains.

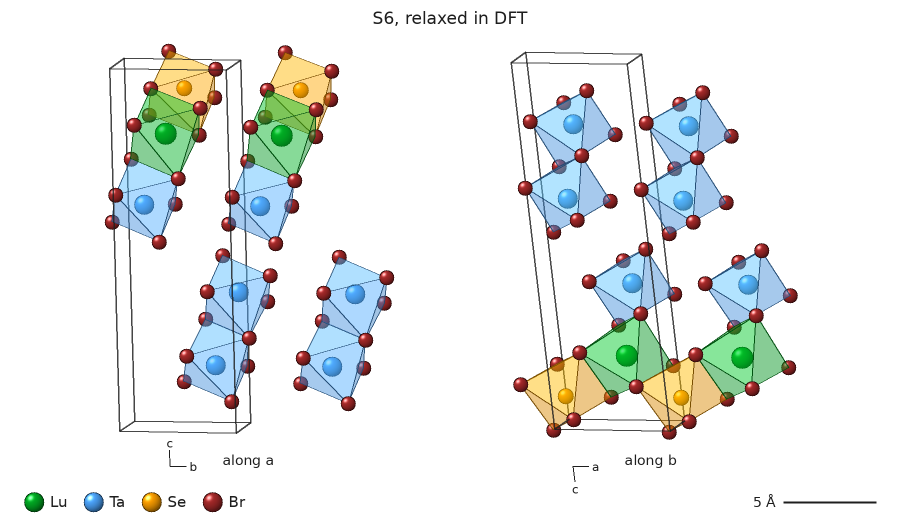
S6, relaxed in DFT, seen along a (left) and along b (right), with its conventional cell outlined. Polyhedra are drawn round Lu, Ta and Se.

Volume 31.61 Å³/atom. Energy +2.7 meV/atom above DFT's lowest, where the learned potential had +2.5 above its own lowest of these.
On the final k-mesh, 4×4×2, the largest force is 0.039 eV/Å.
The gap is 1.99 eV, and direct to within 0.005 eV.
The valence top lies at Y, and is 100% Br p. Its inverse masses along x, y and z are -0.26, 0.47 and 0.09 per electron mass.
The conduction bottom lies at Y, and is 47% Se p, 45% Br p and 3% Br s. Its inverse masses along x, y and z are 0.81, 0.83 and 0.01 per electron mass.
The relaxation and the bands in r²SCAN+rVV10 took 3137 s on 16 CPU cores (Intel(R) Xeon(R) Processor).
In our DFT code, on that code's own k-mesh, r²SCAN without rVV10 gives a gap of 2.12 eV and the hybrid with 22.9% exact exchange 3.47 eV. That share is 1/ε∞, with ε∞ = 4.37 from r²SCAN's linear response for S1, since this one's own ε∞ wasn't calculated. Adding the shift gives 3.35 eV.
The bands nearest the valence top, in eV from it:
Γ: -0.28 -0.24 -0.18 -0.17 -0.16 -0.15 -0.12 -0.09 2.26 2.42 2.46 2.50 2.54 2.60 2.65 2.73
X: -0.27 -0.25 -0.20 -0.17 -0.15 -0.14 -0.13 -0.09 2.26 2.42 2.48 2.49 2.53 2.60 2.65 2.74
Y: -0.36 -0.32 -0.28 -0.25 -0.20 -0.13 -0.05 0.00 1.99 2.32 2.39 2.49 2.55 2.64 2.68 2.71
Z: -0.36 -0.31 -0.31 -0.24 -0.21 -0.14 -0.12 -0.01 2.18 2.41 2.44 2.51 2.52 2.58 2.66 2.73
R_2: -0.39 -0.36 -0.27 -0.21 -0.20 -0.15 -0.14 -0.10 2.30 2.35 2.45 2.48 2.51 2.63 2.65 2.67
T_2: -0.41 -0.35 -0.28 -0.23 -0.19 -0.15 -0.12 -0.10 2.30 2.38 2.39 2.50 2.55 2.62 2.64 2.69
U_2: -0.38 -0.33 -0.32 -0.27 -0.18 -0.12 -0.10 -0.03 2.18 2.40 2.48 2.50 2.53 2.60 2.63 2.74
V_2: -0.34 -0.32 -0.25 -0.23 -0.17 -0.17 -0.06 0.00 1.99 2.32 2.39 2.51 2.55 2.63 2.66 2.72
0.5 of the way from Γ to X: -0.27 -0.25 -0.20 -0.17 -0.16 -0.14 -0.13 -0.09 2.26 2.42 2.47 2.50 2.53 2.60 2.65 2.73
0.5 of the way from Y to Γ: -0.30 -0.29 -0.25 -0.21 -0.19 -0.17 -0.11 -0.07 2.13 2.39 2.43 2.52 2.58 2.63 2.67 2.71
0.5 of the way from Γ to Z: -0.34 -0.28 -0.24 -0.21 -0.17 -0.15 -0.12 -0.08 2.21 2.41 2.48 2.52 2.57 2.62 2.68 2.75
0.5 of the way from R_2 to Γ: -0.37 -0.34 -0.26 -0.25 -0.21 -0.17 -0.15 -0.11 2.27 2.40 2.46 2.52 2.60 2.62 2.69 2.71
0.5 of the way from Γ to T_2: -0.40 -0.34 -0.29 -0.23 -0.21 -0.17 -0.14 -0.10 2.27 2.40 2.47 2.52 2.60 2.62 2.68 2.71
0.5 of the way from U_2 to Γ: -0.33 -0.27 -0.25 -0.20 -0.17 -0.15 -0.13 -0.08 2.21 2.42 2.46 2.52 2.58 2.62 2.67 2.74
0.5 of the way from Γ to V_2: -0.31 -0.28 -0.24 -0.22 -0.20 -0.15 -0.11 -0.08 2.13 2.39 2.44 2.51 2.58 2.63 2.67 2.71
The density of states per eV and atom, smeared by 0.1 eV, against the energy in eV from the valence top. An orbital's share counts only what lies in the atoms' spheres. Energies with no states are left out. Columns: total, Se p, Br p, Lu d, Lu f, Ta s, Ta d.
-5.2: 0.04 0.01 0.01 0.00 0.00 0.00 0.00
-5.0: 0.50 0.13 0.15 0.00 0.00 0.00 0.00
-4.8: 0.51 0.13 0.15 0.00 0.00 0.00 0.00
-4.6: 0.10 0.02 0.03 0.00 0.00 0.00 0.00
-4.4: 0.31 0.00 0.13 0.00 0.00 0.04 0.01
-4.2: 0.36 0.00 0.15 0.00 0.01 0.04 0.00
-4.0: 0.37 0.00 0.15 0.00 0.01 0.04 0.01
-3.8: 0.96 0.00 0.11 0.00 0.70 0.01 0.04
-3.6: 2.16 0.00 0.20 0.00 1.70 0.00 0.07
-3.4: 1.16 0.00 0.46 0.00 0.11 0.00 0.16
-3.2: 1.38 0.00 0.62 0.00 0.01 0.01 0.21
-3.0: 1.01 0.00 0.46 0.00 0.00 0.00 0.11
-2.8: 1.18 0.00 0.55 0.01 0.00 0.00 0.08
-2.6: 1.16 0.00 0.55 0.01 0.00 0.00 0.07
-2.4: 1.14 0.00 0.56 0.01 0.00 0.00 0.06
-2.2: 0.93 0.00 0.47 0.01 0.00 0.00 0.04
-2.0: 0.83 0.00 0.43 0.02 0.00 0.00 0.03
-1.8: 0.96 0.00 0.52 0.01 0.00 0.00 0.03
-1.6: 1.10 0.00 0.61 0.01 0.00 0.00 0.03
-1.4: 1.21 0.00 0.70 0.01 0.00 0.00 0.02
-1.2: 1.41 0.00 0.83 0.01 0.01 0.00 0.02
-1.0: 1.47 0.00 0.89 0.01 0.00 0.00 0.01
-0.8: 1.57 0.00 0.97 0.01 0.00 0.00 0.01
-0.6: 1.46 0.00 0.92 0.00 0.00 0.00 0.01
-0.4: 1.46 0.00 0.94 0.00 0.00 0.00 0.01
-0.2: 1.67 0.00 1.11 0.00 0.00 0.00 0.01
0.0: 0.61 0.00 0.41 0.00 0.00 0.00 0.00
0.2: 0.02 0.00 0.01 0.00 0.00 0.00 0.00
2.0: 0.08 0.03 0.03 0.00 0.00 0.00 0.00
2.2: 0.31 0.07 0.09 0.00 0.00 0.00 0.05
2.4: 0.87 0.03 0.14 0.00 0.00 0.00 0.45
2.6: 1.32 0.03 0.23 0.00 0.00 0.00 0.68
2.8: 1.29 0.10 0.29 0.00 0.00 0.00 0.54
3.0: 0.54 0.08 0.15 0.00 0.00 0.00 0.16
3.2: 0.03 0.01 0.01 0.00 0.00 0.00 0.01
4.2: 0.01 0.00 0.00 0.00 0.00 0.00 0.01
4.4: 0.26 0.00 0.04 0.00 0.00 0.00 0.13
4.6: 0.19 0.00 0.03 0.01 0.00 0.00 0.08
4.8: 0.57 0.00 0.07 0.11 0.00 0.00 0.19
5.0: 0.48 0.00 0.07 0.09 0.00 0.00 0.16
5.2: 0.74 0.00 0.10 0.22 0.00 0.00 0.17
5.4: 0.60 0.00 0.09 0.13 0.00 0.00 0.18
5.6: 0.43 0.00 0.08 0.05 0.00 0.00 0.17
5.8: 0.05 0.00 0.01 0.01 0.00 0.00 0.02
6.2: 0.01 0.00 0.00 0.00 0.00 0.00 0.00
6.4: 0.01 0.00 0.00 0.00 0.00 0.00 0.00
6.6: 0.02 0.00 0.00 0.00 0.00 0.00 0.00
6.8: 0.13 0.00 0.01 0.04 0.00 0.00 0.00
7.0: 0.46 0.00 0.04 0.19 0.00 0.01 0.00
7.2: 0.27 0.00 0.02 0.08 0.00 0.01 0.00
7.4: 0.28 0.00 0.02 0.05 0.00 0.02 0.00
7.6: 0.29 0.00 0.03 0.02 0.00 0.03 0.00
7.8: 0.39 0.00 0.04 0.01 0.00 0.05 0.00
8.0: 0.42 0.00 0.03 0.01 0.00 0.04 0.00

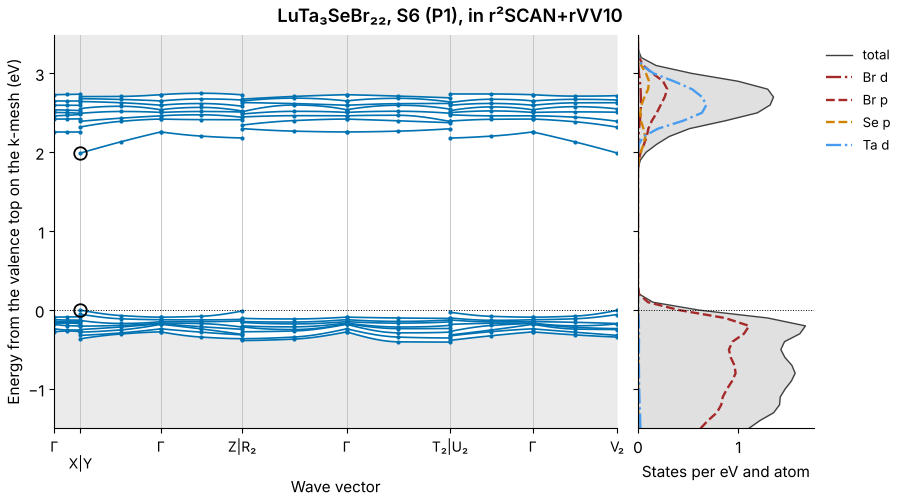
Bands and density of states of S6, in its cell of 27 atoms. The gap is 1.99 eV and direct. The valence top lies at Y with most weight on Br p, and the conduction bottom at Y with most on Se p. Dots are calculated levels and lines join them in order of energy; only 16 bands round the valence top were kept, and any others lie in the grey areas. Rings mark the band edges.

S69, an ordered state, has 54 atoms in the cell that was calculated.
Relaxed:
P1; a 9.788, b 13.448, c 14.392, α 94.0, β 96.2, γ 91.5
Lu 0.352 0.841 0.803
Lu 0.187 0.614 0.203
Ta 0.006 0.842 0.623
Ta 0.996 0.346 0.104
Ta 0.528 0.113 0.894
Ta 0.524 0.582 0.874
Ta 0.007 0.874 0.131
Ta 0.778 0.228 0.503
Se 0.548 0.627 0.380
Se 0.401 0.283 0.488
Br 0.123 0.991 0.573
Br 0.655 0.370 0.591
Br 0.615 0.275 0.358
Br 0.856 0.087 0.410
Br 0.284 0.265 0.621
Br 0.242 0.190 0.377
Br 0.566 0.115 0.533
Br 0.954 0.347 0.470
Br 0.238 0.295 0.122
Br 0.918 0.211 0.191
Br 0.104 0.937 0.291
Br 0.778 0.934 0.149
Br 0.431 0.443 0.949
Br 0.749 0.521 0.853
Br 0.286 0.164 0.877
Br 0.606 0.247 0.809
Br 0.596 0.681 0.023
Br 0.099 0.015 0.058
Br 0.937 0.706 0.208
Br 0.256 0.787 0.126
Br 0.420 0.522 0.716
Br 0.278 0.673 0.884
Br 0.749 0.027 0.897
Br 0.434 0.946 0.970
Br 0.773 0.429 0.100
Br 0.091 0.514 0.033
Br 0.572 0.186 0.053
Br 0.597 0.750 0.791
Br 0.940 0.779 0.980
Br 0.952 0.272 0.945
Br 0.059 0.454 0.268
Br 0.458 0.004 0.731
Br 0.898 0.188 0.653
Br 0.333 0.448 0.455
Br 0.943 0.689 0.697
Br 0.602 0.776 0.316
Br 0.948 0.770 0.465
Br 0.258 0.763 0.627
Br 0.790 0.921 0.642
Br 0.096 0.917 0.801
Br 0.438 0.537 0.199
Br 0.753 0.541 0.366
Br 0.264 0.681 0.383
Br 0.594 0.677 0.542
Lu has 6 Br at 2.69–2.78 Å; Ta has 6 Br at 2.41–2.75 Å; Se has 3 Br at 2.34–2.41 Å.
By those neighbours, no two Lu share an anion; no two Ta share an anion; no two Se share an anion. All the bonds between cations and anions together form isolated groups.
Volume 34.77 Å³/atom. Energy +18.6 meV/atom above DFT's lowest, where the learned potential had +14.3 above its own lowest of these.
On the final k-mesh, 3×2×2, the largest force is 0.044 eV/Å.
The gap is 2.11 eV, and direct.
The valence top lies at k = (0.000, 0.500, 0.500) in the calculated cell's axes, and is 98% Br p. Its inverse masses along x, y and z are 0.04, 0.09 and 0.19 per electron mass.
The conduction bottom lies at k = (0.000, 0.500, 0.500) in the calculated cell's axes, and is 46% Br p, 36% Se p, 7% Ta d, 3% Se s and 3% Br d. Its inverse masses along x, y and z are 0.04, 0.09 and 0.08 per electron mass.
The relaxation and the bands in r²SCAN+rVV10 took 10096 s on 16 CPU cores (AMD EPYC).
In our DFT code, on that code's own k-mesh, r²SCAN without rVV10 gives a gap of 2.13 eV and the hybrid with 22.9% exact exchange 3.57 eV. That share is 1/ε∞, with ε∞ = 4.37 from r²SCAN's linear response for S1, since this one's own ε∞ wasn't calculated. Adding the shift gives 3.54 eV.

S7, an ordered state, has 54 atoms in the cell that was calculated.
Its relaxation, from the learned potential's structure, with the volume in Å³/atom, the pressure in GPa, the largest force in eV/Å and the energy in meV/atom above the last step's:
30.563 +0.96 0.286 +2.37
31.178 +0.68 0.282 +1.35
31.483 +0.03 0.027 0.00
Relaxed:
P1; a 6.206, b 6.577, c 41.652, α 90.0, β 90.0, γ 90.0
Lu 0.250 0.648 0.405
Lu 0.749 0.152 0.905
Ta 0.249 0.149 0.183
Ta 0.249 0.150 0.084
Ta 0.249 0.648 0.308
Ta 0.749 0.650 0.683
Ta 0.749 0.648 0.584
Ta 0.750 0.151 0.808
Se 0.249 0.147 0.460
Se 0.750 0.652 0.960
Br 0.490 0.983 0.047
Br 0.998 0.316 0.409
Br 0.493 0.983 0.220
Br 0.014 0.849 0.089
Br 0.023 0.307 0.133
Br 0.009 0.809 0.357
Br 0.004 0.826 0.453
Br 0.018 0.303 0.498
Br 0.015 0.847 0.178
Br 0.019 0.344 0.315
Br 0.009 0.318 0.047
Br 0.476 0.993 0.133
Br 0.495 0.469 0.453
Br 0.005 0.315 0.220
Br 0.491 0.486 0.270
Br 0.480 0.992 0.498
Br 0.006 0.810 0.271
Br 0.483 0.452 0.178
Br 0.490 0.486 0.357
Br 0.478 0.952 0.315
Br 0.485 0.452 0.089
Br 0.501 0.979 0.409
Br 0.984 0.346 0.590
Br 0.002 0.820 0.909
Br 0.983 0.347 0.678
Br 0.508 0.480 0.547
Br 0.516 0.952 0.678
Br 0.509 0.990 0.857
Br 0.498 0.484 0.909
Br 0.504 0.973 0.954
Br 0.523 0.492 0.634
Br 0.979 0.847 0.815
Br 0.513 0.950 0.589
Br 0.975 0.806 0.633
Br 0.981 0.807 0.998
Br 0.505 0.484 0.720
Br 0.992 0.313 0.771
Br 0.519 0.496 0.998
Br 0.508 0.989 0.771
Br 0.994 0.816 0.720
Br 0.990 0.313 0.857
Br 0.520 0.455 0.814
Br 0.990 0.815 0.547
Br 0.996 0.330 0.953
Lu has 6 Br at 2.69–2.79 Å; Ta has 6 Br at 2.42–2.73 Å; Se has 6 Br at 2.39–2.84 Å.
By those neighbours, no two Lu share an anion; the Ta polyhedra share edges with one another and form isolated groups; no two Se share an anion. All the bonds between cations and anions together form isolated groups and chains.

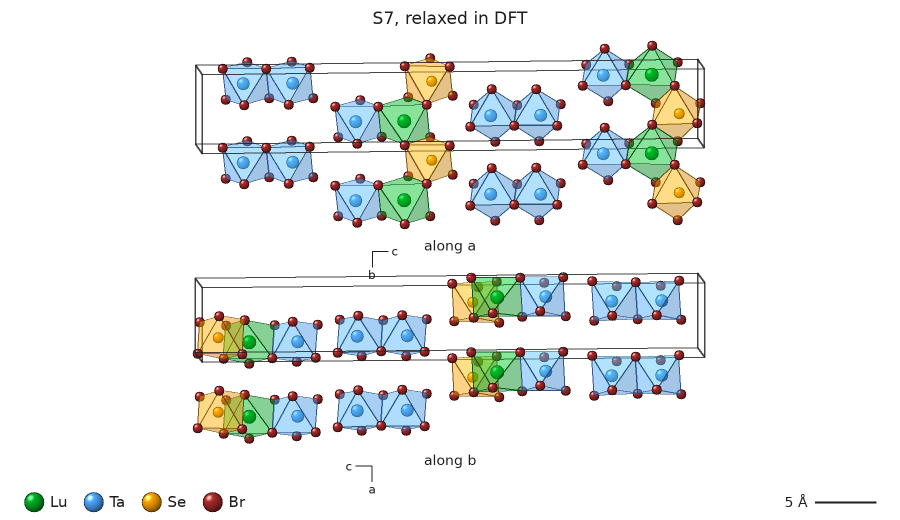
S7, relaxed in DFT, seen along a (above) and along b (below), with its conventional cell outlined. Polyhedra are drawn round Lu, Ta and Se.

Volume 31.48 Å³/atom. Energy +2.2 meV/atom above DFT's lowest, where the learned potential had +2.8 above its own lowest of these.
On the final k-mesh, 4×4×1, the largest force is 0.039 eV/Å.
The gap is 1.92 eV, and the smallest direct one 2.00 eV.
The valence top lies at k = (0.000, 0.500, 0.000) in the calculated cell's axes, and is 99% Br p, 2-fold degenerate or nearly so. Its inverse masses along x, y and z, as a mean over those bands, are 0.28, 0.33 and 0.01 per electron mass.
The conduction bottom lies at k = (0.500, 0.000, 0.000) in the calculated cell's axes, and is 47% Se p, 45% Br p and 3% Br s, 2-fold degenerate or nearly so. Its inverse masses along x, y and z, as a mean over those bands, are 1.35, 1.66 and 0.00 per electron mass.
The relaxation and the bands in r²SCAN+rVV10 took 4330 s on 16 CPU cores (AMD EPYC).
In our DFT code, on that code's own k-mesh, r²SCAN without rVV10 gives a gap of 2.08 eV and the hybrid with 22.9% exact exchange 3.39 eV. That share is 1/ε∞, with ε∞ = 4.37 from r²SCAN's linear response for S1, since this one's own ε∞ wasn't calculated. Adding the shift gives 3.23 eV.
The density of states per eV and atom, smeared by 0.1 eV, against the energy in eV from the valence top. An orbital's share counts only what lies in the atoms' spheres. Energies with no states are left out. Columns: total, Se p, Br p, Lu d, Lu f, Ta s, Ta d.
-5.2: 0.04 0.01 0.01 0.00 0.00 0.00 0.00
-5.0: 0.48 0.12 0.14 0.00 0.00 0.00 0.00
-4.8: 0.54 0.14 0.16 0.00 0.00 0.00 0.00
-4.6: 0.07 0.01 0.02 0.00 0.00 0.00 0.00
-4.4: 0.27 0.00 0.12 0.00 0.00 0.03 0.01
-4.2: 0.33 0.00 0.14 0.00 0.00 0.04 0.00
-4.0: 0.41 0.00 0.17 0.00 0.01 0.05 0.00
-3.8: 0.55 0.00 0.09 0.00 0.33 0.01 0.03
-3.6: 2.42 0.00 0.21 0.00 1.94 0.00 0.08
-3.4: 1.20 0.00 0.41 0.00 0.27 0.00 0.13
-3.2: 1.36 0.00 0.60 0.00 0.01 0.01 0.21
-3.0: 1.16 0.00 0.52 0.00 0.00 0.00 0.14
-2.8: 1.10 0.00 0.51 0.00 0.00 0.00 0.08
-2.6: 1.13 0.00 0.54 0.01 0.00 0.00 0.07
-2.4: 1.14 0.00 0.56 0.01 0.00 0.00 0.05
-2.2: 1.01 0.00 0.51 0.01 0.00 0.00 0.05
-2.0: 0.88 0.00 0.46 0.01 0.00 0.00 0.03
-1.8: 0.86 0.00 0.46 0.01 0.00 0.00 0.03
-1.6: 1.23 0.00 0.68 0.01 0.00 0.00 0.03
-1.4: 1.19 0.00 0.68 0.01 0.00 0.00 0.02
-1.2: 1.31 0.00 0.77 0.01 0.01 0.00 0.02
-1.0: 1.47 0.00 0.89 0.01 0.00 0.00 0.01
-0.8: 1.45 0.00 0.89 0.01 0.00 0.00 0.01
-0.6: 1.44 0.00 0.91 0.00 0.00 0.00 0.01
-0.4: 1.41 0.00 0.90 0.00 0.00 0.00 0.01
-0.2: 1.79 0.00 1.19 0.00 0.00 0.00 0.01
0.0: 0.81 0.00 0.54 0.00 0.00 0.00 0.00
0.2: 0.02 0.00 0.02 0.00 0.00 0.00 0.00
1.8: 0.01 0.00 0.00 0.00 0.00 0.00 0.00
2.0: 0.07 0.02 0.02 0.00 0.00 0.00 0.00
2.2: 0.20 0.05 0.06 0.00 0.00 0.00 0.03
2.4: 0.83 0.04 0.14 0.00 0.00 0.00 0.41
2.6: 1.28 0.05 0.22 0.00 0.00 0.00 0.64
2.8: 1.36 0.12 0.31 0.00 0.00 0.00 0.54
3.0: 0.66 0.06 0.17 0.00 0.00 0.00 0.25
3.2: 0.04 0.00 0.01 0.00 0.00 0.00 0.02
4.2: 0.01 0.00 0.00 0.00 0.00 0.00 0.00
4.4: 0.21 0.00 0.03 0.00 0.00 0.00 0.11
4.6: 0.20 0.00 0.03 0.01 0.00 0.00 0.09
4.8: 0.55 0.00 0.07 0.09 0.00 0.00 0.19
5.0: 0.46 0.00 0.07 0.08 0.00 0.00 0.15
5.2: 0.74 0.00 0.10 0.21 0.00 0.00 0.17
5.4: 0.60 0.00 0.09 0.15 0.00 0.00 0.17
5.6: 0.46 0.00 0.09 0.06 0.00 0.00 0.18
5.8: 0.10 0.00 0.02 0.01 0.00 0.00 0.04
6.2: 0.01 0.00 0.00 0.00 0.00 0.00 0.00
6.4: 0.01 0.00 0.00 0.00 0.00 0.00 0.00
6.6: 0.01 0.00 0.00 0.00 0.00 0.00 0.00
6.8: 0.07 0.00 0.01 0.01 0.00 0.00 0.00
7.0: 0.38 0.00 0.03 0.15 0.00 0.01 0.00
7.2: 0.36 0.00 0.03 0.14 0.00 0.01 0.00
7.4: 0.27 0.00 0.02 0.05 0.00 0.02 0.00
7.6: 0.20 0.00 0.02 0.01 0.00 0.03 0.00
7.8: 0.36 0.00 0.03 0.01 0.00 0.04 0.01

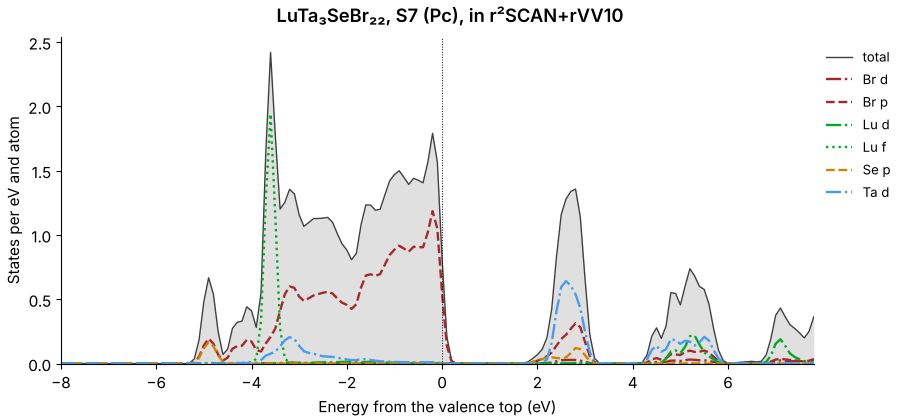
Density of states of S7, smeared by 0.1 eV. The gap on the k-mesh is 1.92 eV. The valence top has most weight on Br p, and the conduction bottom on Se p. No bands along a path were calculated for this cell of 54 atoms.

S8, an ordered state, has 54 atoms in the cell that was calculated.
Its relaxation, from the learned potential's structure, with the volume in Å³/atom, the pressure in GPa, the largest force in eV/Å and the energy in meV/atom above the last step's:
30.560 +0.96 0.284 +2.37
31.176 +0.68 0.281 +1.36
31.475 +0.02 0.027 0.00
Relaxed:
P1; a 6.207, b 6.575, c 41.654, α 90.0, β 90.0, γ 90.9
Lu 0.635 0.353 0.596
Lu 0.631 0.852 0.096
Ta 0.637 0.851 0.817
Ta 0.636 0.851 0.916
Ta 0.636 0.352 0.692
Ta 0.132 0.352 0.317
Ta 0.133 0.352 0.416
Ta 0.631 0.852 0.193
Se 0.634 0.853 0.541
Se 0.633 0.352 0.041
Br 0.884 0.017 0.953
Br 0.383 0.681 0.591
Br 0.882 0.019 0.780
Br 0.407 0.154 0.911
Br 0.409 0.694 0.867
Br 0.393 0.188 0.644
Br 0.389 0.171 0.547
Br 0.402 0.694 0.502
Br 0.406 0.153 0.823
Br 0.408 0.654 0.686
Br 0.389 0.686 0.953
Br 0.865 0.009 0.867
Br 0.880 0.534 0.547
Br 0.391 0.684 0.780
Br 0.879 0.516 0.730
Br 0.866 0.010 0.502
Br 0.392 0.188 0.730
Br 0.867 0.550 0.823
Br 0.877 0.516 0.644
Br 0.863 0.050 0.686
Br 0.866 0.549 0.911
Br 0.886 0.024 0.591
Br 0.373 0.655 0.411
Br 0.380 0.181 0.092
Br 0.892 0.519 0.280
Br 0.895 0.519 0.454
Br 0.356 0.195 0.367
Br 0.389 0.688 0.144
Br 0.388 0.671 0.047
Br 0.400 0.195 0.003
Br 0.908 0.510 0.367
Br 0.402 0.153 0.186
Br 0.893 0.050 0.411
Br 0.371 0.655 0.323
Br 0.877 0.033 0.048
Br 0.893 0.050 0.323
Br 0.872 0.017 0.231
Br 0.867 0.508 0.003
Br 0.390 0.687 0.231
Br 0.371 0.186 0.280
Br 0.873 0.016 0.144
Br 0.860 0.551 0.186
Br 0.371 0.186 0.454
Br 0.883 0.524 0.092
Lu has 6 Br at 2.69–2.79 Å; Ta has 6 Br at 2.42–2.73 Å; Se has 6 Br at 2.39–2.84 Å.
By those neighbours, no two Lu share an anion; the Ta polyhedra share edges with one another and form isolated groups; no two Se share an anion. All the bonds between cations and anions together form isolated groups and chains.

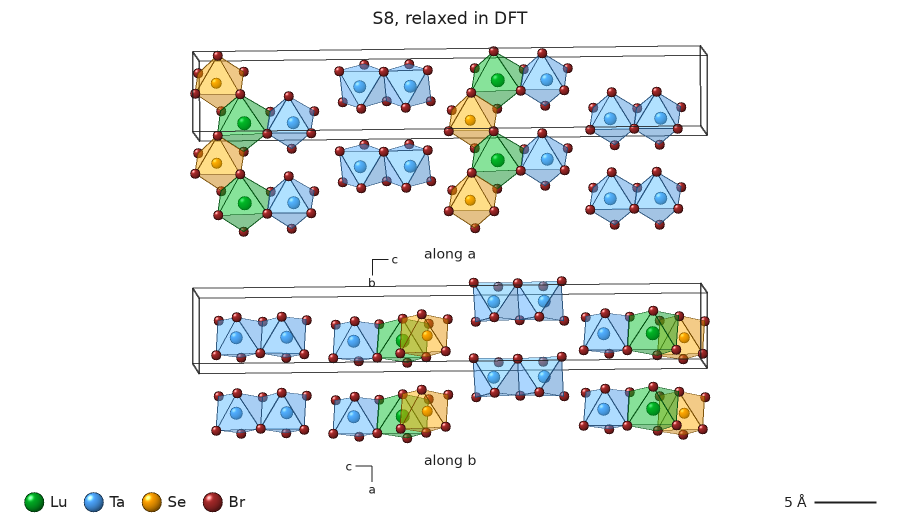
S8, relaxed in DFT, seen along a (above) and along b (below), with its conventional cell outlined. Polyhedra are drawn round Lu, Ta and Se.

Volume 31.48 Å³/atom. Energy +2.5 meV/atom above DFT's lowest, where the learned potential had +3.0 above its own lowest of these.
On the final k-mesh, 4×4×1, the largest force is 0.037 eV/Å.
The gap is 1.95 eV, and the smallest direct one 2.04 eV.
The valence top lies at k = (0.000, 0.500, 0.000) in the calculated cell's axes, and is 99% Br p. Its inverse masses along x, y and z are 0.24, 0.29 and 0.00 per electron mass.
The conduction bottom lies at k = (0.500, 0.000, 0.000) in the calculated cell's axes, and is 47% Se p, 46% Br p and 3% Br s, 2-fold degenerate or nearly so. Its inverse masses along x, y and z, as a mean over those bands, are 1.26, 1.53 and 0.00 per electron mass.
The relaxation and the bands in r²SCAN+rVV10 took 9922 s on 16 CPU cores (AMD EPYC).
In our DFT code, on that code's own k-mesh, r²SCAN without rVV10 gives a gap of 2.09 eV and the hybrid with 22.9% exact exchange 3.40 eV. That share is 1/ε∞, with ε∞ = 4.37 from r²SCAN's linear response for S1, since this one's own ε∞ wasn't calculated. Adding the shift gives 3.25 eV.
The density of states per eV and atom, smeared by 0.1 eV, against the energy in eV from the valence top. An orbital's share counts only what lies in the atoms' spheres. Energies with no states are left out. Columns: total, Se p, Br p, Lu d, Lu f, Ta s, Ta d.
-5.2: 0.03 0.01 0.01 0.00 0.00 0.00 0.00
-5.0: 0.46 0.12 0.14 0.00 0.00 0.00 0.00
-4.8: 0.55 0.14 0.16 0.00 0.00 0.00 0.00
-4.6: 0.08 0.02 0.02 0.00 0.00 0.00 0.00
-4.4: 0.27 0.00 0.11 0.00 0.00 0.03 0.01
-4.2: 0.33 0.00 0.14 0.00 0.00 0.04 0.00
-4.0: 0.42 0.00 0.17 0.00 0.01 0.05 0.00
-3.8: 0.52 0.00 0.09 0.00 0.31 0.01 0.03
-3.6: 2.41 0.00 0.20 0.00 1.94 0.00 0.08
-3.4: 1.24 0.00 0.42 0.00 0.29 0.00 0.14
-3.2: 1.35 0.00 0.60 0.00 0.01 0.01 0.21
-3.0: 1.15 0.00 0.52 0.00 0.00 0.00 0.13
-2.8: 1.11 0.00 0.51 0.01 0.00 0.00 0.08
-2.6: 1.10 0.00 0.52 0.01 0.00 0.00 0.07
-2.4: 1.07 0.00 0.52 0.01 0.00 0.00 0.06
-2.2: 1.05 0.00 0.53 0.01 0.00 0.00 0.05
-2.0: 0.91 0.00 0.47 0.01 0.00 0.00 0.03
-1.8: 0.87 0.00 0.47 0.01 0.00 0.00 0.03
-1.6: 1.21 0.00 0.67 0.01 0.00 0.00 0.03
-1.4: 1.22 0.00 0.70 0.01 0.00 0.00 0.02
-1.2: 1.29 0.00 0.76 0.01 0.01 0.00 0.02
-1.0: 1.48 0.00 0.89 0.01 0.00 0.00 0.01
-0.8: 1.45 0.00 0.89 0.01 0.00 0.00 0.01
-0.6: 1.41 0.00 0.89 0.00 0.00 0.00 0.01
-0.4: 1.40 0.00 0.90 0.00 0.00 0.00 0.01
-0.2: 1.80 0.00 1.19 0.00 0.00 0.00 0.01
0.0: 0.86 0.00 0.58 0.00 0.00 0.00 0.00
0.2: 0.03 0.00 0.02 0.00 0.00 0.00 0.00
1.8: 0.01 0.00 0.00 0.00 0.00 0.00 0.00
2.0: 0.06 0.02 0.02 0.00 0.00 0.00 0.00
2.2: 0.20 0.05 0.06 0.00 0.00 0.00 0.03
2.4: 0.82 0.05 0.14 0.00 0.00 0.00 0.39
2.6: 1.28 0.05 0.22 0.00 0.00 0.00 0.65
2.8: 1.33 0.12 0.31 0.00 0.00 0.00 0.53
3.0: 0.70 0.07 0.18 0.00 0.00 0.00 0.27
3.2: 0.05 0.00 0.01 0.00 0.00 0.00 0.02
4.2: 0.01 0.00 0.00 0.00 0.00 0.00 0.00
4.4: 0.19 0.00 0.03 0.00 0.00 0.00 0.10
4.6: 0.20 0.00 0.03 0.01 0.00 0.00 0.10
4.8: 0.53 0.00 0.07 0.09 0.00 0.00 0.18
5.0: 0.49 0.00 0.07 0.08 0.00 0.00 0.17
5.2: 0.72 0.00 0.10 0.21 0.00 0.00 0.17
5.4: 0.60 0.00 0.09 0.15 0.00 0.00 0.16
5.6: 0.48 0.00 0.09 0.06 0.00 0.00 0.19
5.8: 0.10 0.00 0.02 0.01 0.00 0.00 0.04
6.2: 0.01 0.00 0.00 0.00 0.00 0.00 0.00
6.4: 0.01 0.00 0.00 0.00 0.00 0.00 0.00
6.6: 0.01 0.00 0.00 0.00 0.00 0.00 0.00
6.8: 0.06 0.00 0.01 0.01 0.00 0.00 0.00
7.0: 0.37 0.00 0.03 0.15 0.00 0.01 0.00
7.2: 0.37 0.00 0.03 0.14 0.00 0.01 0.00
7.4: 0.28 0.00 0.03 0.05 0.00 0.02 0.00
7.6: 0.20 0.00 0.02 0.01 0.00 0.03 0.00
7.8: 0.35 0.00 0.03 0.01 0.00 0.04 0.00

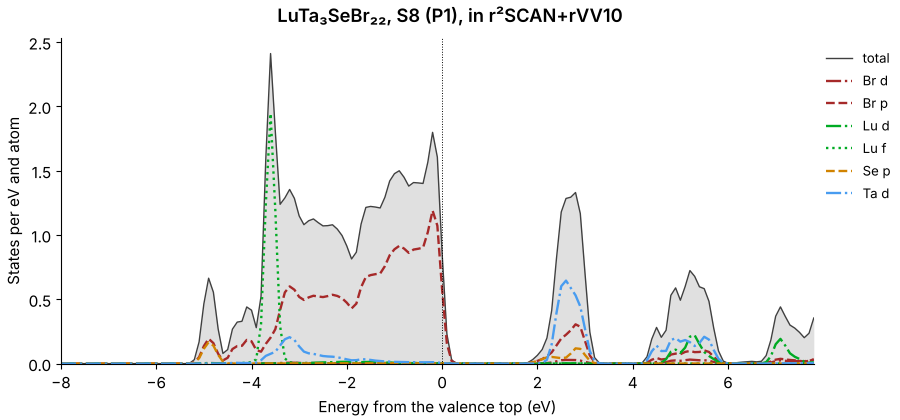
Density of states of S8, smeared by 0.1 eV. The gap on the k-mesh is 1.95 eV. The valence top has most weight on Br p, and the conduction bottom on Se p. No bands along a path were calculated for this cell of 54 atoms.

S95, an ordered state, has 54 atoms in the cell that was calculated.
Relaxed:
P1; a 7.629, b 10.427, c 21.803, α 96.7, β 90.1, γ 90.2
Lu 0.031 0.327 0.800
Lu 0.527 0.939 0.770
Ta 0.781 0.949 0.362
Ta 0.779 0.904 0.171
Ta 0.030 0.261 0.605
Ta 0.280 0.452 0.364
Ta 0.280 0.403 0.171
Ta 0.530 0.756 0.617
Se 0.029 0.601 0.924
Se 0.529 0.117 0.932
Br 0.533 0.389 0.104
Br 0.268 0.520 0.829
Br 0.026 0.964 0.433
Br 0.282 0.170 0.182
Br 0.552 0.924 0.267
Br 0.296 0.763 0.708
Br 0.030 0.328 0.926
Br 0.790 0.629 0.997
Br 0.280 0.214 0.354
Br 0.028 0.035 0.630
Br 0.531 0.878 0.102
Br 0.008 0.929 0.267
Br 0.028 0.817 0.896
Br 0.535 0.965 0.433
Br 0.785 0.227 0.533
Br 0.264 0.634 0.999
Br 0.767 0.775 0.545
Br 0.280 0.684 0.352
Br 0.259 0.309 0.696
Br 0.032 0.499 0.600
Br 0.774 0.142 0.182
Br 0.792 0.519 0.828
Br 0.020 0.895 0.098
Br 0.785 0.106 0.817
Br 0.522 0.471 0.437
Br 0.791 0.671 0.181
Br 0.053 0.426 0.267
Br 0.802 0.309 0.696
Br 0.527 0.836 0.875
Br 0.297 0.081 0.998
Br 0.780 0.711 0.351
Br 0.529 0.524 0.611
Br 0.041 0.383 0.098
Br 0.508 0.428 0.269
Br 0.530 0.341 0.939
Br 0.030 0.470 0.432
Br 0.295 0.775 0.544
Br 0.763 0.079 0.996
Br 0.272 0.223 0.533
Br 0.780 0.182 0.353
Br 0.760 0.764 0.709
Br 0.529 0.009 0.648
Br 0.280 0.641 0.182
Br 0.267 0.104 0.816
Lu has 6 or 7 Br at 2.64–3.02 Å; Ta has 6 Br at 2.41–2.73 Å; Se has 3 or 6 Br at 2.33–2.85 Å.
By those neighbours, the Lu polyhedra share corners with one another and form chains; the Ta polyhedra share edges with one another and form isolated groups; no two Se share an anion. All the bonds between cations and anions together form isolated groups and chains.
Volume 31.90 Å³/atom. Energy +19.7 meV/atom above DFT's lowest, where the learned potential had +15.3 above its own lowest of these.
On the final k-mesh, 3×3×1, the largest force is 0.029 eV/Å.
The gap is 1.74 eV, and the smallest direct one 1.74 eV.
The valence top lies at k = (0.000, 0.333, 0.000) in the calculated cell's axes, and is 99% Br p. Its inverse masses along x, y and z are 0.55, 0.01 and 0.03 per electron mass.
The conduction bottom lies at k = (0.000, 0.000, 0.000) in the calculated cell's axes, and is 45% Br p, 34% Se p, 9% Ta d, 4% Se s and 4% Br d. Its inverse masses along x, y and z are 1.39, 0.08 and 0.02 per electron mass.
The relaxation and the bands in r²SCAN+rVV10 took 8095 s on 16 CPU cores (AMD EPYC).
In our DFT code, on that code's own k-mesh, r²SCAN without rVV10 gives a gap of 1.75 eV and the hybrid with 22.9% exact exchange 3.09 eV. That share is 1/ε∞, with ε∞ = 4.37 from r²SCAN's linear response for S1, since this one's own ε∞ wasn't calculated. Adding the shift gives 3.07 eV.
